# The electronic structure of Cs6KTlZn6Au4Cl24, state by state

The nominal charges in Cs6KTlZn6Au4Cl24 are Cs +1, K +1, Tl +1, Zn +2, Au +1 and Cl -1. A search with a learned interatomic potential found its low states, of which a few were chosen to stand for the rest. The states were relaxed in DFT (VASP 6.6.1, r²SCAN+rVV10, PAW, a cutoff of 600 eV, no spin-orbit coupling and no U), keeping their symmetry. They were picked by the potential's energies, as the lowest states of the close polymorphs and of some unlike ones, with samples of the orderings, so some low states are left out. The relaxations used a coarser k-mesh than the final energies and bands. A structure is given by its space group, its conventional cell in Å and degrees, and one atom of each site, with its Wyckoff position and fractional coordinates. Wave vectors and meshes refer to the primitive cell that was calculated, which isn't always the one printed. An atom's neighbours are those within 1.2 times the distance of its nearest, with each distance scaled by the two atoms' covalent radii, and any within the sum of those radii.

F1-1, one ordering of polymorph F1, has 42 atoms in the cell that was calculated.
Its relaxation, from the learned potential's structure, with the volume in Å³/atom, the pressure in GPa, the largest force in eV/Å and the energy in meV/atom above the last step's:
30.064 +0.10 0.150 +0.61
29.467 +0.40 0.151 +0.90
29.898 +0.04 0.026 0.00
Relaxed:
P1; a 9.503, b 9.749, c 14.055, α 81.7, β 77.1, γ 89.6
Cs 0.729 0.016 0.684
Cs 0.783 0.249 0.004
Cs 0.054 0.856 0.946
Cs 0.199 0.986 0.288
Cs 0.965 0.479 0.596
Cs 0.440 0.418 0.365
K 0.416 0.540 0.749
Tl 0.091 0.391 0.139
Zn 0.500 0.850 0.022
Zn 0.842 0.246 0.392
Zn 0.202 0.156 0.681
Zn 0.633 0.895 0.423
Zn 0.367 0.183 0.888
Zn 0.254 0.814 0.580
Au 0.774 0.612 0.893
Au 0.734 0.886 0.174
Au 0.427 0.492 0.042
Au 0.908 0.683 0.282
Cl 0.721 0.657 0.741
Cl 0.239 0.706 0.453
Cl 0.139 0.704 0.727
Cl 0.979 0.167 0.774
Cl 0.834 0.576 0.043
Cl 0.519 0.767 0.179
Cl 0.396 0.696 0.944
Cl 0.705 0.941 0.930
Cl 0.190 0.334 0.910
Cl 0.582 0.286 0.827
Cl 0.442 0.294 0.145
Cl 0.331 0.022 0.031
Cl 0.078 0.310 0.372
Cl 0.693 0.308 0.525
Cl 0.778 0.331 0.253
Cl 0.131 0.685 0.179
Cl 0.514 0.048 0.345
Cl 0.939 0.022 0.151
Cl 0.848 0.998 0.431
Cl 0.694 0.671 0.400
Cl 0.497 0.830 0.585
Cl 0.344 0.032 0.776
Cl 0.173 0.036 0.555
Cl 0.304 0.362 0.615
Cs has 7 to 10 Cl at 3.35–3.94 Å; K has 7 Cl at 3.09–3.36 Å; Tl has 6 Cl at 3.04–3.48 Å; Zn has 4 Cl at 2.18–2.40 Å; Au has 2 Cl at 2.27–2.34 Å.
By those neighbours, the Cs polyhedra share corners, edges and faces with one another and form a three-dimensional network; no two K share an anion; no two Tl share an anion; the Zn polyhedra share corners with one another and form isolated groups; no two Au share an anion. All the bonds between cations and anions together form a three-dimensional network.

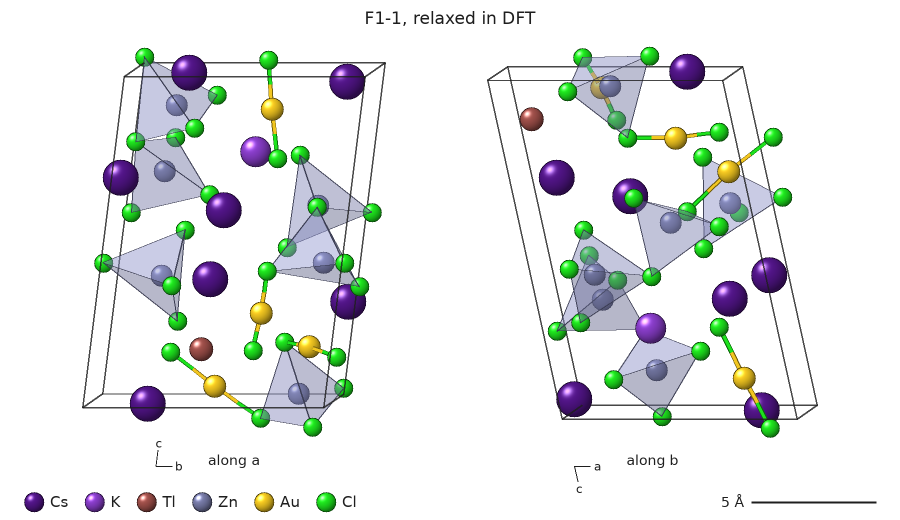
F1-1, relaxed in DFT, seen along a (left) and along b (right), with its conventional cell outlined. Polyhedra are drawn round Zn, and the bonds of Cs, K and Tl are left out.

Volume 29.90 Å³/atom. Energy 0.0 meV/atom above DFT's lowest, where the learned potential had 0.0 above its own lowest of these.
On the final k-mesh, 3×3×2, the largest force is 0.028 eV/Å.
The gap is 3.54 eV, and the smallest direct one 3.55 eV.
The valence top lies at k = (0.000, 0.333, 0.500) in the calculated cell's axes, and is 66% Au d, 21% Cl p and 10% Au s. Its inverse masses along x, y and z are 0.20, 0.08 and 0.02 per electron mass.
The conduction bottom lies at k = (0.000, 0.000, 0.000) in the calculated cell's axes, and is 29% Au d, 22% Cl p, 16% Au s, 14% Cl s and 10% Zn s. Its inverse masses along x, y and z are 1.33, 0.14 and 1.05 per electron mass.
The relaxation and the bands in r²SCAN+rVV10 took 34.02 CPU core-hours.
In our DFT code, on that code's own k-mesh, r²SCAN without rVV10 gives a gap of 3.56 eV and the hybrid with 34.3% exact exchange 6.12 eV. That share is 1/ε∞, with ε∞ = 2.92 from r²SCAN's linear response for a separately relaxed structure of the compound. Adding the shift gives 6.10 eV.
The r²SCAN and hybrid runs together took 19 CPU core-hours.
The bands nearest the valence top, in eV from it:
Γ: -0.76 -0.68 -0.58 -0.52 -0.36 -0.31 -0.23 -0.02 3.54 4.10 4.34 4.45 4.60 4.79 5.00 5.09
X: -0.72 -0.68 -0.57 -0.52 -0.33 -0.30 -0.24 0.01 3.55 4.19 4.34 4.54 4.69 4.75 4.93 5.05
Y: -0.77 -0.68 -0.55 -0.49 -0.40 -0.31 -0.24 -0.06 3.83 4.11 4.17 4.60 4.69 4.93 4.94 4.98
Z: -0.76 -0.68 -0.57 -0.52 -0.36 -0.31 -0.22 -0.02 3.65 4.02 4.22 4.46 4.63 4.86 5.04 5.07
R_2: -0.72 -0.67 -0.54 -0.50 -0.39 -0.32 -0.24 -0.03 3.90 4.09 4.35 4.54 4.79 4.81 4.89 4.98
T_2: -0.77 -0.68 -0.55 -0.49 -0.41 -0.30 -0.23 -0.05 3.88 4.07 4.21 4.55 4.66 4.84 4.96 5.07
U_2: -0.72 -0.68 -0.56 -0.52 -0.33 -0.31 -0.23 0.01 3.58 4.14 4.36 4.58 4.65 4.72 4.86 5.16
V_2: -0.71 -0.67 -0.54 -0.49 -0.38 -0.31 -0.25 -0.03 3.89 4.10 4.35 4.59 4.75 4.83 4.95 4.98
0.2 of the way from Γ to X: -0.76 -0.68 -0.58 -0.52 -0.36 -0.31 -0.23 -0.02 3.54 4.10 4.34 4.45 4.61 4.79 5.00 5.07
0.4 of the way from Γ to X: -0.75 -0.68 -0.58 -0.52 -0.35 -0.31 -0.23 -0.01 3.55 4.13 4.34 4.47 4.63 4.78 5.00 5.03
0.6 of the way from Γ to X: -0.74 -0.68 -0.57 -0.52 -0.34 -0.31 -0.24 -0.01 3.55 4.16 4.34 4.50 4.66 4.76 4.99 5.02
0.8 of the way from Γ to X: -0.73 -0.67 -0.57 -0.52 -0.33 -0.30 -0.24 0.00 3.55 4.18 4.34 4.53 4.68 4.75 4.95 5.04
0.2 of the way from Y to Γ: -0.77 -0.68 -0.55 -0.49 -0.39 -0.31 -0.24 -0.05 3.80 4.11 4.18 4.58 4.69 4.91 4.92 5.00
0.4 of the way from Y to Γ: -0.77 -0.68 -0.56 -0.50 -0.38 -0.31 -0.24 -0.04 3.71 4.11 4.21 4.57 4.66 4.88 4.92 5.03
0.6 of the way from Y to Γ: -0.76 -0.68 -0.56 -0.51 -0.37 -0.31 -0.23 -0.03 3.63 4.10 4.26 4.53 4.62 4.84 4.97 5.05
0.8 of the way from Y to Γ: -0.76 -0.68 -0.57 -0.52 -0.37 -0.31 -0.23 -0.03 3.56 4.10 4.31 4.48 4.60 4.81 5.00 5.06
0.2 of the way from Γ to Z: -0.76 -0.68 -0.58 -0.52 -0.36 -0.31 -0.23 -0.02 3.55 4.09 4.33 4.45 4.61 4.80 5.00 5.09
0.4 of the way from Γ to Z: -0.76 -0.68 -0.58 -0.52 -0.36 -0.31 -0.23 -0.02 3.57 4.08 4.29 4.45 4.62 4.82 5.01 5.09
0.6 of the way from Γ to Z: -0.76 -0.68 -0.58 -0.52 -0.36 -0.31 -0.22 -0.02 3.60 4.06 4.25 4.45 4.63 4.83 5.02 5.08
0.8 of the way from Γ to Z: -0.76 -0.68 -0.57 -0.52 -0.36 -0.31 -0.22 -0.02 3.64 4.04 4.23 4.46 4.63 4.85 5.03 5.08
0.2 of the way from R_2 to Γ: -0.72 -0.67 -0.55 -0.50 -0.38 -0.32 -0.24 -0.03 3.82 4.11 4.41 4.50 4.75 4.85 4.92 4.96
0.4 of the way from R_2 to Γ: -0.73 -0.67 -0.56 -0.50 -0.37 -0.31 -0.24 -0.02 3.70 4.12 4.38 4.52 4.78 4.83 4.88 5.03
0.6 of the way from R_2 to Γ: -0.75 -0.68 -0.57 -0.51 -0.36 -0.31 -0.24 -0.02 3.61 4.12 4.31 4.52 4.72 4.83 4.92 5.08
0.8 of the way from R_2 to Γ: -0.76 -0.68 -0.57 -0.52 -0.36 -0.31 -0.23 -0.02 3.56 4.11 4.32 4.47 4.64 4.80 4.98 5.11
0.2 of the way from Γ to T_2: -0.76 -0.68 -0.57 -0.52 -0.37 -0.31 -0.23 -0.03 3.56 4.10 4.32 4.44 4.64 4.80 5.00 5.06
0.4 of the way from Γ to T_2: -0.76 -0.68 -0.56 -0.51 -0.37 -0.31 -0.23 -0.03 3.64 4.09 4.28 4.44 4.71 4.84 4.95 5.06
0.6 of the way from Γ to T_2: -0.77 -0.68 -0.56 -0.50 -0.39 -0.31 -0.23 -0.04 3.74 4.09 4.24 4.46 4.72 4.87 4.93 5.05
0.8 of the way from Γ to T_2: -0.77 -0.68 -0.55 -0.49 -0.40 -0.31 -0.23 -0.05 3.83 4.08 4.22 4.51 4.70 4.84 4.98 5.04
0.2 of the way from U_2 to Γ: -0.73 -0.68 -0.57 -0.52 -0.34 -0.31 -0.23 0.00 3.58 4.13 4.36 4.58 4.63 4.75 4.88 5.16
0.4 of the way from U_2 to Γ: -0.74 -0.68 -0.57 -0.52 -0.34 -0.31 -0.23 0.00 3.58 4.10 4.35 4.54 4.63 4.76 4.94 5.12
0.6 of the way from U_2 to Γ: -0.75 -0.68 -0.58 -0.52 -0.35 -0.31 -0.23 -0.01 3.56 4.08 4.34 4.49 4.64 4.77 4.99 5.08
0.8 of the way from U_2 to Γ: -0.76 -0.68 -0.58 -0.52 -0.36 -0.31 -0.23 -0.02 3.55 4.09 4.34 4.46 4.62 4.79 5.00 5.08
0.2 of the way from Γ to V_2: -0.76 -0.68 -0.57 -0.52 -0.36 -0.31 -0.23 -0.02 3.57 4.09 4.33 4.47 4.62 4.79 5.00 5.03
0.4 of the way from Γ to V_2: -0.76 -0.68 -0.56 -0.51 -0.36 -0.31 -0.24 -0.03 3.66 4.07 4.32 4.52 4.66 4.80 4.91 5.05
0.6 of the way from Γ to V_2: -0.74 -0.67 -0.55 -0.51 -0.37 -0.31 -0.24 -0.03 3.77 4.06 4.34 4.58 4.68 4.82 4.87 5.05
0.8 of the way from Γ to V_2: -0.72 -0.67 -0.54 -0.50 -0.38 -0.31 -0.25 -0.03 3.86 4.07 4.35 4.60 4.73 4.80 4.92 5.02
The density of states per eV and atom, smeared by 0.1 eV, against the energy in eV from the valence top. An orbital's share counts only what lies in the atoms' spheres. Energies with no states are left out. Columns: total, Cl p, Zn s, Zn d, Cs p, Cs d, Au d.
-7.2: 0.01 0.00 0.00 0.00 0.01 0.00 0.00
-7.0: 0.59 0.01 0.00 0.02 0.45 0.00 0.00
-6.8: 2.45 0.03 0.00 0.05 1.95 0.00 0.00
-6.6: 1.28 0.02 0.00 0.09 0.97 0.00 0.00
-6.4: 0.64 0.03 0.00 0.47 0.05 0.00 0.01
-6.2: 1.29 0.06 0.00 1.04 0.03 0.00 0.01
-6.0: 1.71 0.06 0.01 1.43 0.03 0.00 0.01
-5.8: 1.85 0.05 0.01 1.61 0.03 0.00 0.00
-5.6: 1.37 0.05 0.01 1.14 0.01 0.00 0.02
-5.4: 0.67 0.07 0.01 0.37 0.01 0.00 0.05
-5.2: 0.28 0.05 0.01 0.06 0.00 0.00 0.04
-5.0: 0.39 0.09 0.02 0.02 0.01 0.00 0.06
-4.8: 0.51 0.12 0.05 0.04 0.01 0.00 0.05
-4.6: 0.28 0.06 0.03 0.02 0.00 0.00 0.01
-4.4: 0.39 0.08 0.03 0.02 0.01 0.00 0.02
-4.2: 0.31 0.07 0.04 0.01 0.00 0.00 0.01
-4.0: 0.25 0.06 0.00 0.01 0.00 0.00 0.05
-3.8: 0.35 0.08 0.00 0.01 0.00 0.00 0.08
-3.6: 0.52 0.12 0.00 0.02 0.00 0.00 0.11
-3.4: 0.61 0.16 0.00 0.02 0.01 0.00 0.11
-3.2: 0.95 0.25 0.00 0.03 0.01 0.00 0.16
-3.0: 1.07 0.30 0.00 0.03 0.01 0.00 0.15
-2.8: 0.98 0.30 0.00 0.03 0.01 0.00 0.09
-2.6: 1.02 0.31 0.00 0.04 0.01 0.00 0.09
-2.4: 1.03 0.31 0.00 0.04 0.01 0.00 0.11
-2.2: 1.31 0.39 0.00 0.05 0.01 0.00 0.18
-2.0: 1.50 0.44 0.00 0.06 0.02 0.00 0.26
-1.8: 1.49 0.44 0.00 0.06 0.01 0.00 0.26
-1.6: 1.73 0.54 0.00 0.06 0.02 0.00 0.28
-1.4: 1.89 0.57 0.00 0.07 0.02 0.00 0.36
-1.2: 1.30 0.38 0.00 0.04 0.01 0.00 0.29
-1.0: 0.79 0.23 0.00 0.02 0.01 0.00 0.19
-0.8: 1.03 0.24 0.00 0.01 0.01 0.00 0.39
-0.6: 0.62 0.15 0.00 0.00 0.00 0.00 0.23
-0.4: 0.52 0.11 0.00 0.00 0.00 0.00 0.19
-0.2: 0.37 0.07 0.00 0.00 0.00 0.00 0.15
0.0: 0.20 0.03 0.00 0.00 0.00 0.00 0.09
0.2: 0.02 0.00 0.00 0.00 0.00 0.00 0.01
3.4: 0.01 0.00 0.00 0.00 0.00 0.00 0.00
3.6: 0.09 0.01 0.00 0.00 0.00 0.00 0.01
3.8: 0.13 0.02 0.00 0.00 0.00 0.00 0.02
4.0: 0.14 0.02 0.00 0.00 0.00 0.00 0.02
4.2: 0.20 0.02 0.00 0.00 0.00 0.00 0.02
4.4: 0.24 0.03 0.01 0.00 0.00 0.00 0.02
4.6: 0.29 0.03 0.03 0.00 0.00 0.00 0.01
4.8: 0.37 0.04 0.05 0.00 0.00 0.01 0.01
5.0: 0.40 0.04 0.05 0.00 0.00 0.01 0.01
5.2: 0.41 0.04 0.06 0.00 0.00 0.01 0.01
5.4: 0.45 0.04 0.08 0.00 0.00 0.01 0.00
5.6: 0.45 0.04 0.07 0.00 0.00 0.01 0.00
5.8: 0.24 0.02 0.02 0.00 0.00 0.01 0.00
6.0: 0.43 0.02 0.02 0.00 0.00 0.02 0.00
6.2: 0.42 0.02 0.01 0.00 0.00 0.03 0.00
6.4: 0.48 0.02 0.01 0.00 0.00 0.04 0.00
6.6: 0.57 0.03 0.01 0.00 0.00 0.05 0.00
6.8: 0.66 0.03 0.01 0.00 0.00 0.06 0.00
7.0: 0.73 0.03 0.01 0.01 0.00 0.07 0.00
7.2: 0.74 0.03 0.01 0.01 0.00 0.08 0.00
7.4: 0.79 0.04 0.01 0.01 0.00 0.09 0.00
7.6: 0.79 0.04 0.01 0.01 0.01 0.11 0.00
7.8: 0.85 0.04 0.01 0.01 0.01 0.12 0.00
8.0: 0.88 0.04 0.01 0.01 0.01 0.14 0.00
8.2: 0.87 0.04 0.01 0.01 0.01 0.14 0.00
8.4: 0.95 0.04 0.01 0.01 0.01 0.17 0.00
8.6: 1.02 0.05 0.01 0.01 0.01 0.18 0.00
8.8: 0.98 0.05 0.01 0.01 0.01 0.17 0.00
9.0: 0.95 0.05 0.00 0.01 0.01 0.17 0.00
9.2: 0.96 0.05 0.00 0.01 0.01 0.16 0.00
9.4: 0.86 0.04 0.00 0.01 0.01 0.13 0.00
9.6: 0.79 0.04 0.00 0.01 0.01 0.10 0.00
9.8: 0.73 0.03 0.00 0.01 0.01 0.08 0.00
10.0: 0.73 0.03 0.00 0.01 0.01 0.07 0.00
10.2: 0.72 0.03 0.00 0.01 0.01 0.06 0.00
10.4: 0.81 0.03 0.00 0.01 0.02 0.06 0.00
10.6: 0.76 0.03 0.00 0.01 0.02 0.06 0.00
10.8: 0.76 0.03 0.00 0.01 0.01 0.05 0.00
11.0: 0.75 0.03 0.00 0.01 0.01 0.05 0.00

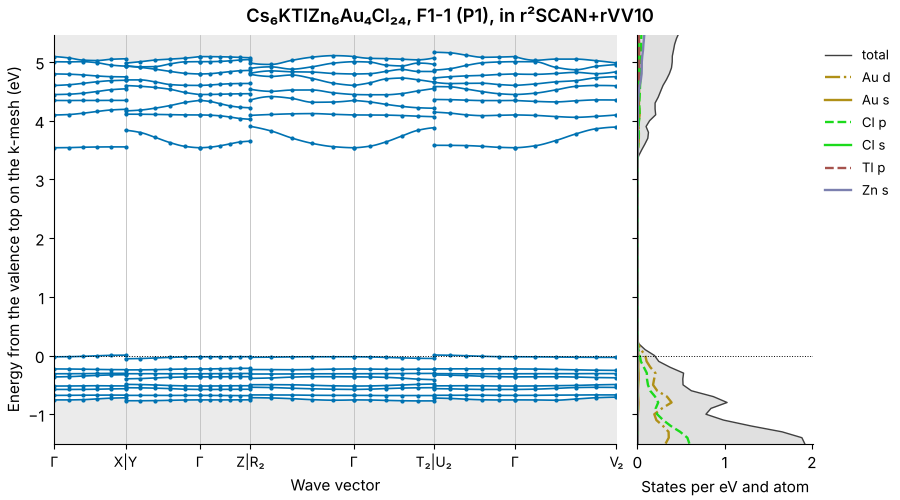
Bands and density of states of F1-1, in its cell of 42 atoms. The gap is 3.54 eV and indirect. The valence top lies at k = (0.00, 0.33, 0.50) in the calculated cell's axes with most weight on Au d, and the conduction bottom at Γ with most on Au d. Dots are calculated levels and lines join them in order of energy; only 16 bands round the valence top were kept, and any others lie in the grey areas.

F1-2, an ordering of polymorph F1, has 42 atoms in the cell that was calculated.
Its relaxation, from the learned potential's structure, with the volume in Å³/atom, the pressure in GPa, the largest force in eV/Å and the energy in meV/atom above the last step's:
30.296 +0.10 0.159 +0.76
29.694 +0.37 0.162 +0.98
30.090 +0.04 0.024 0.00
Relaxed:
P1; a 9.516, b 9.884, c 13.936, α 82.1, β 76.8, γ 89.0
Cs 0.729 0.015 0.686
Cs 0.773 0.247 0.009
Cs 0.058 0.845 0.951
Cs 0.195 0.971 0.294
Cs 0.970 0.481 0.589
Cs 0.445 0.420 0.359
K 0.090 0.387 0.141
Tl 0.422 0.527 0.742
Zn 0.509 0.856 0.020
Zn 0.843 0.242 0.393
Zn 0.191 0.153 0.683
Zn 0.627 0.899 0.422
Zn 0.361 0.182 0.893
Zn 0.254 0.810 0.585
Au 0.777 0.608 0.893
Au 0.739 0.888 0.175
Au 0.436 0.514 0.027
Au 0.907 0.683 0.283
Cl 0.726 0.656 0.739
Cl 0.252 0.700 0.455
Cl 0.137 0.697 0.730
Cl 0.971 0.182 0.774
Cl 0.838 0.570 0.044
Cl 0.526 0.770 0.178
Cl 0.410 0.717 0.930
Cl 0.717 0.941 0.931
Cl 0.185 0.334 0.919
Cl 0.578 0.277 0.830
Cl 0.426 0.316 0.133
Cl 0.336 0.024 0.036
Cl 0.081 0.297 0.372
Cl 0.696 0.310 0.527
Cl 0.780 0.325 0.252
Cl 0.133 0.679 0.182
Cl 0.509 0.051 0.343
Cl 0.943 0.022 0.150
Cl 0.842 0.998 0.431
Cl 0.690 0.676 0.400
Cl 0.495 0.841 0.587
Cl 0.333 0.035 0.780
Cl 0.156 0.023 0.563
Cl 0.303 0.348 0.609
Cs has 7 to 9 Cl at 3.34–4.05 Å; K has 6 Cl at 3.03–3.40 Å; Tl has 7 Cl at 3.11–3.52 Å; Zn has 4 Cl at 2.19–2.40 Å; Au has 2 Cl at 2.27–2.35 Å.
By those neighbours, the Cs polyhedra share corners, edges and faces with one another and form a three-dimensional network; no two K share an anion; no two Tl share an anion; the Zn polyhedra share corners with one another and form isolated groups; no two Au share an anion. All the bonds between cations and anions together form a three-dimensional network.

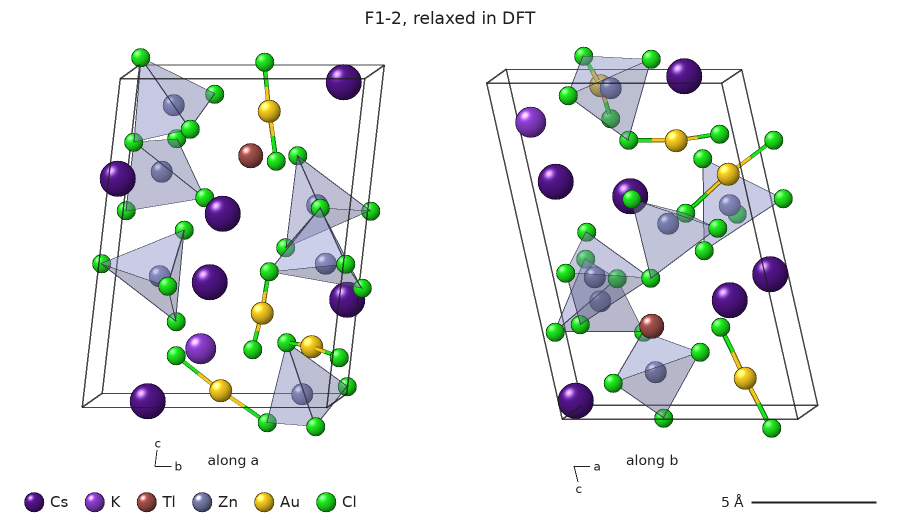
F1-2, relaxed in DFT, seen along a (left) and along b (right), with its conventional cell outlined. Polyhedra are drawn round Zn, and the bonds of Cs, K and Tl are left out.

Volume 30.09 Å³/atom. Energy +3.2 meV/atom above DFT's lowest, where the learned potential had +2.4 above its own lowest of these.
On the final k-mesh, 3×3×2, the largest force is 0.026 eV/Å.
The gap is 3.51 eV, and the smallest direct one 3.52 eV.
The valence top lies at k = (0.000, 0.333, 0.000) in the calculated cell's axes, and is 69% Au d, 19% Cl p and 10% Au s. Its inverse masses along x, y and z are 0.13, 0.03 and 0.00 per electron mass.
The conduction bottom lies at k = (0.000, 0.000, 0.000) in the calculated cell's axes, and is 31% Au d, 22% Cl p, 16% Au s, 14% Cl s and 8% Zn s. Its inverse masses along x, y and z are 1.49, 0.80 and 0.49 per electron mass.
The relaxation and the bands in r²SCAN+rVV10 took 43.75 CPU core-hours.
In our DFT code, on that code's own k-mesh, r²SCAN without rVV10 gives a gap of 3.53 eV and the hybrid with 34.3% exact exchange 6.12 eV. That share is 1/ε∞, with ε∞ = 2.92 from r²SCAN's linear response for a separately relaxed structure of the compound. Adding the shift gives 6.09 eV.
The density of states per eV and atom, smeared by 0.1 eV, against the energy in eV from the valence top. An orbital's share counts only what lies in the atoms' spheres. Energies with no states are left out. Columns: total, Cl p, Zn s, Zn d, Cs p, Au d.
-7.0: 0.25 0.00 0.00 0.01 0.20 0.00
-6.8: 2.18 0.03 0.00 0.05 1.73 0.00
-6.6: 1.80 0.02 0.00 0.07 1.43 0.00
-6.4: 0.57 0.03 0.00 0.38 0.09 0.01
-6.2: 1.23 0.06 0.00 0.98 0.03 0.01
-6.0: 1.71 0.06 0.01 1.43 0.04 0.01
-5.8: 1.80 0.05 0.01 1.56 0.03 0.00
-5.6: 1.33 0.04 0.01 1.14 0.01 0.01
-5.4: 0.86 0.07 0.01 0.55 0.01 0.05
-5.2: 0.39 0.06 0.01 0.11 0.00 0.06
-5.0: 0.27 0.06 0.02 0.02 0.00 0.04
-4.8: 0.62 0.14 0.05 0.04 0.01 0.08
-4.6: 0.25 0.06 0.03 0.02 0.00 0.02
-4.4: 0.30 0.06 0.03 0.02 0.00 0.01
-4.2: 0.40 0.09 0.04 0.02 0.00 0.01
-4.0: 0.19 0.05 0.01 0.01 0.00 0.03
-3.8: 0.34 0.08 0.00 0.01 0.00 0.08
-3.6: 0.55 0.13 0.00 0.02 0.01 0.13
-3.4: 0.56 0.14 0.00 0.02 0.01 0.11
-3.2: 0.80 0.22 0.00 0.02 0.01 0.13
-3.0: 1.11 0.30 0.00 0.03 0.02 0.18
-2.8: 0.96 0.28 0.00 0.03 0.01 0.10
-2.6: 1.08 0.33 0.00 0.04 0.01 0.10
-2.4: 1.07 0.33 0.00 0.04 0.01 0.11
-2.2: 1.23 0.37 0.00 0.05 0.01 0.15
-2.0: 1.50 0.45 0.00 0.06 0.02 0.23
-1.8: 1.46 0.43 0.00 0.06 0.01 0.27
-1.6: 1.63 0.51 0.00 0.06 0.02 0.26
-1.4: 1.83 0.56 0.00 0.06 0.02 0.34
-1.2: 1.44 0.42 0.00 0.05 0.01 0.33
-1.0: 0.90 0.27 0.00 0.03 0.01 0.19
-0.8: 1.13 0.27 0.00 0.01 0.01 0.39
-0.6: 0.75 0.18 0.00 0.01 0.00 0.28
-0.4: 0.25 0.05 0.00 0.00 0.00 0.10
-0.2: 0.52 0.10 0.00 0.00 0.00 0.21
0.0: 0.27 0.04 0.00 0.00 0.00 0.12
0.2: 0.02 0.00 0.00 0.00 0.00 0.01
3.4: 0.01 0.00 0.00 0.00 0.00 0.00
3.6: 0.07 0.01 0.00 0.00 0.00 0.01
3.8: 0.13 0.02 0.00 0.00 0.00 0.02
4.0: 0.11 0.01 0.00 0.00 0.00 0.01
4.2: 0.19 0.02 0.01 0.00 0.00 0.02
4.4: 0.27 0.03 0.01 0.00 0.00 0.02
4.6: 0.31 0.03 0.03 0.00 0.00 0.02
4.8: 0.27 0.03 0.03 0.00 0.00 0.01
5.0: 0.36 0.04 0.06 0.00 0.00 0.01
5.2: 0.36 0.04 0.06 0.00 0.00 0.00
5.4: 0.41 0.04 0.06 0.00 0.00 0.00
5.6: 0.51 0.04 0.05 0.00 0.00 0.00
5.8: 0.50 0.04 0.05 0.00 0.00 0.00
6.0: 0.35 0.03 0.02 0.00 0.00 0.00

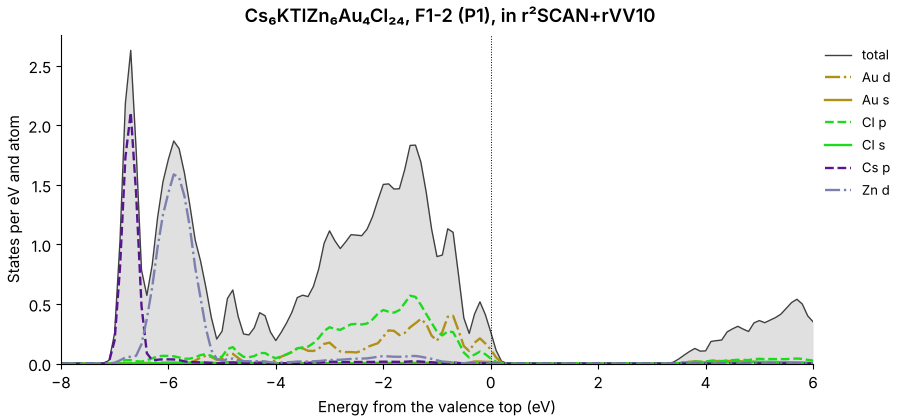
Density of states of F1-2, smeared by 0.1 eV. The gap on the k-mesh is 3.51 eV. The valence top has most weight on Au d, and the conduction bottom on Au d. No bands along a path were calculated for this cell of 42 atoms.

F1-SQS, a special quasirandom structure of polymorph F1, has 42 atoms in the cell that was calculated.
Relaxed:
P1; a 9.409, b 9.740, c 14.341, α 80.1, β 73.5, γ 89.0
Cs 0.674 0.038 0.720
Cs 0.707 0.204 0.023
Cs 0.113 0.749 0.990
Cs 0.205 0.982 0.269
Cs 0.000 0.514 0.533
Cs 0.469 0.430 0.333
K 0.496 0.549 0.647
Tl 0.844 0.573 0.824
Zn 0.650 0.741 0.024
Zn 0.886 0.226 0.410
Zn 0.144 0.183 0.696
Zn 0.611 0.935 0.426
Zn 0.330 0.199 0.911
Zn 0.230 0.838 0.603
Au 0.741 0.870 0.174
Au 0.416 0.503 0.037
Au 0.878 0.678 0.315
Au 0.018 0.333 0.112
Cl 0.758 0.713 0.661
Cl 0.269 0.756 0.463
Cl 0.182 0.669 0.738
Cl 0.926 0.276 0.763
Cl 0.765 0.546 0.067
Cl 0.511 0.772 0.182
Cl 0.499 0.702 0.922
Cl 0.812 0.898 0.915
Cl 0.142 0.356 0.946
Cl 0.532 0.335 0.827
Cl 0.348 0.310 0.153
Cl 0.382 0.024 0.015
Cl 0.121 0.253 0.404
Cl 0.706 0.318 0.518
Cl 0.847 0.331 0.263
Cl 0.119 0.641 0.237
Cl 0.537 0.076 0.314
Cl 0.958 0.998 0.133
Cl 0.843 0.988 0.436
Cl 0.640 0.698 0.414
Cl 0.463 0.934 0.585
Cl 0.253 0.066 0.810
Cl 0.064 0.009 0.629
Cl 0.304 0.342 0.590
Cs has 6 to 10 Cl at 3.31–4.15 Å (uncounted ones from 4.04); K has 6 Cl at 3.03–3.41 Å; Tl has 4 Cl at 2.81–3.31 Å; Zn has 4 Cl at 2.20–2.38 Å; Au has 2 Cl at 2.26–2.34 Å.
By those neighbours, the Cs polyhedra share corners, edges and faces with one another and form a three-dimensional network; no two K share an anion; no two Tl share an anion; the Zn polyhedra share corners with one another and form isolated groups; no two Au share an anion. All the bonds between cations and anions together form a three-dimensional network.
Volume 29.54 Å³/atom. Energy +13.6 meV/atom above DFT's lowest, where the learned potential had +16.1 above its own lowest of these.
On the final k-mesh, 3×3×2, the largest force is 0.034 eV/Å.
The gap is 3.57 eV, and the smallest direct one 3.59 eV.
The valence top lies at k = (0.000, 0.333, 0.000) in the calculated cell's axes, and is 60% Au d, 25% Cl p and 11% Au s. Its inverse masses along x, y and z are 0.19, 0.09 and 0.03 per electron mass.
The conduction bottom lies at k = (0.000, 0.000, 0.000) in the calculated cell's axes, and is 32% Au d, 23% Cl p, 17% Au s, 13% Cl s and 7% Zn s. Its inverse masses along x, y and z are 1.41, 0.84 and 0.76 per electron mass.
The relaxation and the bands in r²SCAN+rVV10 took 2587 s on 60 CPU cores (Intel(R) Xeon(R) Processor).
In our DFT code, on that code's own k-mesh, r²SCAN without rVV10 gives a gap of 3.59 eV and the hybrid with 34.3% exact exchange 6.13 eV. That share is 1/ε∞, with ε∞ = 2.92 from r²SCAN's linear response for a separately relaxed structure of the compound. Adding the shift gives 6.12 eV.

F2-1, one ordering of polymorph F2, has 42 atoms in the cell that was calculated.
Its relaxation, from the learned potential's structure, with the volume in Å³/atom, the pressure in GPa, the largest force in eV/Å and the energy in meV/atom above the last step's:
30.108 +0.09 0.159 +0.59
29.510 +0.39 0.163 +0.94
29.994 +0.02 0.015 0.00
Relaxed:
P1; a 9.576, b 10.070, c 13.556, α 81.1, β 77.4, γ 89.6
Cs 0.777 0.234 0.008
Cs 0.050 0.818 0.966
Cs 0.191 0.979 0.304
Cs 0.990 0.499 0.581
Cs 0.449 0.430 0.348
Cs 0.485 0.533 0.700
K 0.710 0.040 0.691
Tl 0.088 0.403 0.139
Zn 0.511 0.847 0.017
Zn 0.846 0.246 0.400
Zn 0.166 0.150 0.682
Zn 0.624 0.914 0.430
Zn 0.342 0.170 0.900
Zn 0.257 0.815 0.597
Au 0.792 0.631 0.864
Au 0.737 0.876 0.180
Au 0.423 0.496 0.033
Au 0.897 0.685 0.309
Cl 0.777 0.723 0.702
Cl 0.287 0.707 0.461
Cl 0.162 0.681 0.741
Cl 0.945 0.198 0.756
Cl 0.809 0.557 0.029
Cl 0.528 0.756 0.181
Cl 0.411 0.701 0.933
Cl 0.716 0.935 0.923
Cl 0.171 0.318 0.917
Cl 0.563 0.250 0.836
Cl 0.423 0.294 0.134
Cl 0.332 0.001 0.042
Cl 0.083 0.299 0.376
Cl 0.705 0.316 0.536
Cl 0.781 0.328 0.255
Cl 0.122 0.675 0.211
Cl 0.521 0.053 0.330
Cl 0.937 0.010 0.158
Cl 0.836 0.008 0.446
Cl 0.679 0.687 0.423
Cl 0.489 0.885 0.597
Cl 0.294 0.027 0.789
Cl 0.130 0.004 0.571
Cl 0.299 0.327 0.597
Cs has 7 to 9 Cl at 3.33–3.99 Å (uncounted ones from 4.07); K has 7 Cl at 3.11–3.34 Å; Tl has 6 Cl at 3.05–3.57 Å; Zn has 4 Cl at 2.18–2.37 Å; Au has 2 Cl at 2.27–2.34 Å.
By those neighbours, the Cs polyhedra share corners, edges and faces with one another and form a three-dimensional network; no two K share an anion; no two Tl share an anion; the Zn polyhedra share corners with one another and form isolated groups; no two Au share an anion. All the bonds between cations and anions together form a three-dimensional network.

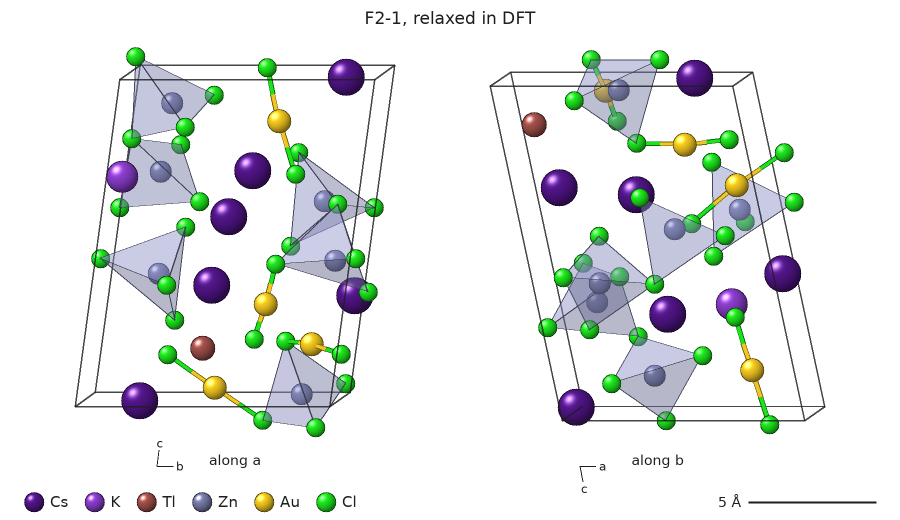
F2-1, relaxed in DFT, seen along a (left) and along b (right), with its conventional cell outlined. Polyhedra are drawn round Zn, and the bonds of Cs, K and Tl are left out.

Volume 29.99 Å³/atom. Energy +2.6 meV/atom above DFT's lowest, where the learned potential had +2.0 above its own lowest of these.
On the final k-mesh, 3×3×2, the largest force is 0.014 eV/Å.
The gap is 3.58 eV, and the smallest direct one 3.59 eV.
The valence top lies at k = (0.000, 0.333, 0.500) in the calculated cell's axes, and is 59% Au d, 28% Cl p, 6% Au s and 5% Tl s. Its inverse masses along x, y and z are 0.26, 0.09 and 0.10 per electron mass.
The conduction bottom lies at k = (0.000, 0.000, 0.000) in the calculated cell's axes, and is 31% Au d, 23% Cl p, 17% Au s, 14% Cl s and 8% Zn s. Its inverse masses along x, y and z are 1.34, 0.06 and 0.87 per electron mass.
The relaxation and the bands in r²SCAN+rVV10 took 35.6 CPU core-hours.
In our DFT code, on that code's own k-mesh, r²SCAN without rVV10 gives a gap of 3.60 eV and the hybrid with 34.3% exact exchange 6.14 eV. That share is 1/ε∞, with ε∞ = 2.92 from r²SCAN's linear response for a separately relaxed structure of the compound. Adding the shift gives 6.12 eV.
The r²SCAN and hybrid runs together took 16.97 CPU core-hours.
The density of states per eV and atom, smeared by 0.1 eV, against the energy in eV from the valence top. An orbital's share counts only what lies in the atoms' spheres. Energies with no states are left out. Columns: total, Cl p, Zn s, Zn d, Cs p, Au d.
-7.0: 0.11 0.00 0.00 0.00 0.09 0.00
-6.8: 1.85 0.02 0.00 0.03 1.47 0.00
-6.6: 1.86 0.02 0.00 0.03 1.50 0.00
-6.4: 0.64 0.02 0.00 0.15 0.37 0.00
-6.2: 0.87 0.05 0.00 0.67 0.03 0.01
-6.0: 1.32 0.06 0.01 1.07 0.03 0.01
-5.8: 1.70 0.07 0.01 1.41 0.03 0.01
-5.6: 2.23 0.07 0.01 1.93 0.03 0.01
-5.4: 1.13 0.06 0.01 0.85 0.01 0.05
-5.2: 0.36 0.06 0.01 0.10 0.00 0.06
-5.0: 0.17 0.04 0.01 0.02 0.00 0.02
-4.8: 0.51 0.11 0.04 0.04 0.01 0.06
-4.6: 0.39 0.09 0.04 0.03 0.01 0.04
-4.4: 0.37 0.07 0.03 0.03 0.00 0.02
-4.2: 0.38 0.09 0.05 0.02 0.00 0.01
-4.0: 0.19 0.05 0.02 0.01 0.00 0.01
-3.8: 0.36 0.08 0.00 0.01 0.00 0.09
-3.6: 0.52 0.12 0.00 0.01 0.01 0.13
-3.4: 0.52 0.13 0.00 0.02 0.01 0.10
-3.2: 0.58 0.16 0.00 0.02 0.01 0.08
-3.0: 1.07 0.29 0.00 0.03 0.01 0.17
-2.8: 1.10 0.32 0.00 0.03 0.01 0.13
-2.6: 1.01 0.30 0.00 0.04 0.01 0.09
-2.4: 1.04 0.30 0.00 0.04 0.01 0.13
-2.2: 1.15 0.35 0.00 0.05 0.01 0.14
-2.0: 1.35 0.41 0.00 0.06 0.01 0.17
-1.8: 1.45 0.39 0.00 0.05 0.01 0.34
-1.6: 1.55 0.44 0.00 0.05 0.01 0.32
-1.4: 1.84 0.60 0.00 0.07 0.02 0.25
-1.2: 1.77 0.56 0.00 0.07 0.02 0.30
-1.0: 1.08 0.34 0.00 0.04 0.01 0.21
-0.8: 1.12 0.27 0.00 0.02 0.01 0.40
-0.6: 0.69 0.17 0.00 0.00 0.00 0.27
-0.4: 0.31 0.08 0.00 0.00 0.00 0.09
-0.2: 0.57 0.11 0.00 0.00 0.00 0.23
0.0: 0.38 0.07 0.00 0.00 0.00 0.16
0.2: 0.02 0.00 0.00 0.00 0.00 0.01
3.4: 0.01 0.00 0.00 0.00 0.00 0.00
3.6: 0.08 0.01 0.00 0.00 0.00 0.01
3.8: 0.13 0.02 0.00 0.00 0.00 0.02
4.0: 0.07 0.01 0.00 0.00 0.00 0.01
4.2: 0.23 0.03 0.00 0.00 0.00 0.02
4.4: 0.24 0.03 0.01 0.00 0.00 0.02
4.6: 0.23 0.02 0.01 0.00 0.00 0.01
4.8: 0.29 0.03 0.03 0.00 0.00 0.01
5.0: 0.38 0.04 0.05 0.00 0.00 0.01
5.2: 0.33 0.03 0.04 0.00 0.00 0.01
5.4: 0.50 0.05 0.07 0.00 0.00 0.01
5.6: 0.49 0.05 0.08 0.00 0.00 0.00
5.8: 0.42 0.04 0.06 0.00 0.00 0.00
6.0: 0.33 0.02 0.03 0.00 0.00 0.00

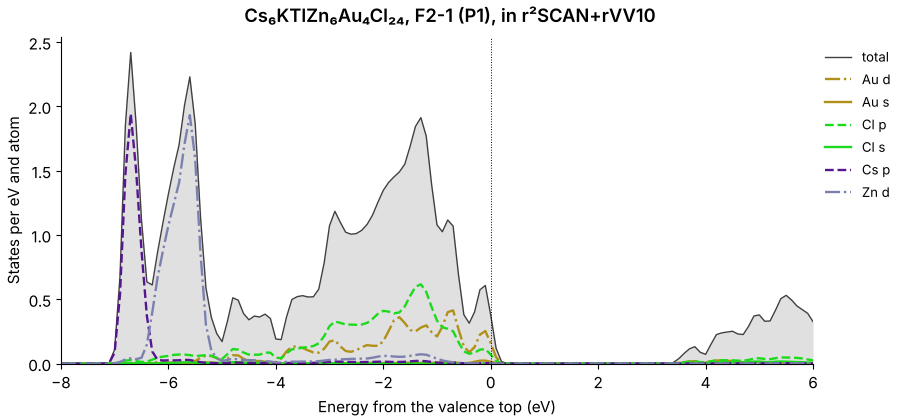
Density of states of F2-1, smeared by 0.1 eV. The gap on the k-mesh is 3.58 eV. The valence top has most weight on Au d, and the conduction bottom on Au d. No bands along a path were calculated for this cell of 42 atoms.

F2-2, an ordering of polymorph F2, has 42 atoms in the cell that was calculated.
Its relaxation, from the learned potential's structure, with the volume in Å³/atom, the pressure in GPa, the largest force in eV/Å and the energy in meV/atom above the last step's:
30.197 +0.09 0.162 +0.58
29.597 +0.37 0.170 +0.87
30.060 +0.02 0.015 0.00
Relaxed:
P1; a 9.550, b 10.078, c 13.587, α 81.6, β 77.4, γ 88.2
Cs 0.764 0.235 0.014
Cs 0.062 0.813 0.968
Cs 0.189 0.967 0.305
Cs 0.992 0.502 0.575
Cs 0.445 0.427 0.349
Cs 0.491 0.534 0.691
K 0.081 0.393 0.145
Tl 0.716 0.045 0.695
Zn 0.522 0.850 0.014
Zn 0.846 0.241 0.400
Zn 0.162 0.151 0.683
Zn 0.620 0.915 0.429
Zn 0.334 0.172 0.903
Zn 0.255 0.815 0.598
Au 0.802 0.625 0.869
Au 0.741 0.873 0.177
Au 0.428 0.511 0.023
Au 0.899 0.681 0.307
Cl 0.777 0.715 0.709
Cl 0.287 0.704 0.463
Cl 0.165 0.680 0.741
Cl 0.942 0.212 0.757
Cl 0.828 0.553 0.031
Cl 0.536 0.754 0.176
Cl 0.429 0.713 0.920
Cl 0.728 0.937 0.925
Cl 0.157 0.316 0.931
Cl 0.554 0.253 0.838
Cl 0.409 0.312 0.128
Cl 0.340 0.005 0.043
Cl 0.083 0.288 0.377
Cl 0.706 0.319 0.535
Cl 0.779 0.325 0.256
Cl 0.126 0.664 0.211
Cl 0.516 0.054 0.327
Cl 0.937 0.008 0.157
Cl 0.834 0.005 0.442
Cl 0.680 0.689 0.419
Cl 0.486 0.888 0.595
Cl 0.288 0.030 0.792
Cl 0.118 0.002 0.577
Cl 0.299 0.321 0.597
Cs has 7 to 9 Cl at 3.34–3.95 Å; K has 6 Cl at 3.00–3.39 Å; Tl has 7 Cl at 3.10–3.45 Å; Zn has 4 Cl at 2.19–2.37 Å; Au has 2 Cl at 2.27–2.34 Å.
By those neighbours, the Cs polyhedra share corners, edges and faces with one another and form a three-dimensional network; no two K share an anion; no two Tl share an anion; the Zn polyhedra share corners with one another and form isolated groups; no two Au share an anion. All the bonds between cations and anions together form a three-dimensional network.

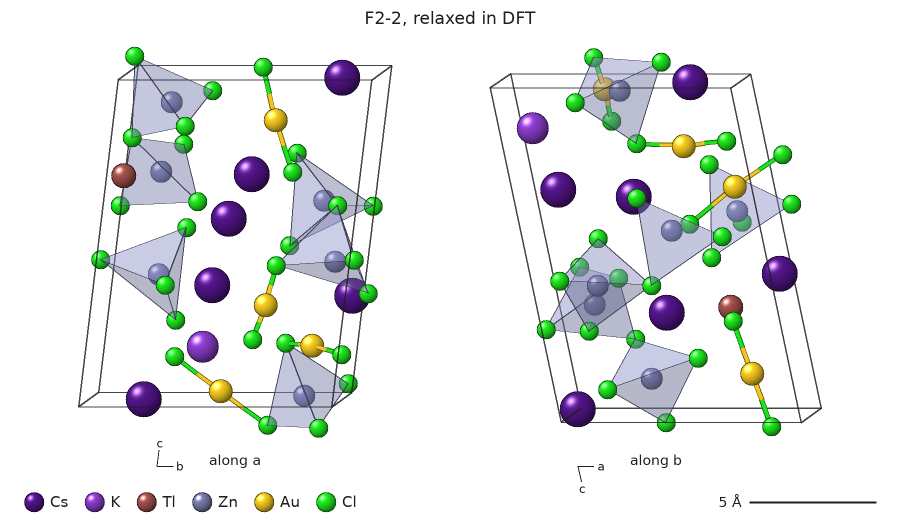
F2-2, relaxed in DFT, seen along a (left) and along b (right), with its conventional cell outlined. Polyhedra are drawn round Zn, and the bonds of Cs, K and Tl are left out.

Volume 30.06 Å³/atom. Energy +4.2 meV/atom above DFT's lowest, where the learned potential had +2.8 above its own lowest of these.
On the final k-mesh, 3×3×2, the largest force is 0.014 eV/Å.
The gap is 3.51 eV, and the smallest direct one 3.51 eV.
The valence top lies at k = (0.000, 0.333, 0.000) in the calculated cell's axes, and is 62% Au d, 25% Cl p, 7% Au s and 4% Tl s. Its inverse masses along x, y and z are 0.07, 0.03 and 0.09 per electron mass.
The conduction bottom lies at k = (0.000, 0.000, 0.000) in the calculated cell's axes, and is 31% Au d, 22% Cl p, 17% Au s, 14% Cl s and 7% Zn s. Its inverse masses along x, y and z are 1.51, 0.91 and 0.68 per electron mass.
The relaxation and the bands in r²SCAN+rVV10 took 38.67 CPU core-hours.
In our DFT code, on that code's own k-mesh, r²SCAN without rVV10 gives a gap of 3.53 eV and the hybrid with 34.3% exact exchange 6.12 eV. That share is 1/ε∞, with ε∞ = 2.92 from r²SCAN's linear response for a separately relaxed structure of the compound. Adding the shift gives 6.09 eV.
The density of states per eV and atom, smeared by 0.1 eV, against the energy in eV from the valence top. An orbital's share counts only what lies in the atoms' spheres. Energies with no states are left out. Columns: total, Cl p, Zn s, Zn d, Cs p, Au d.
-7.0: 0.21 0.00 0.00 0.00 0.17 0.00
-6.8: 2.21 0.03 0.00 0.04 1.76 0.00
-6.6: 1.59 0.02 0.00 0.04 1.28 0.00
-6.4: 0.58 0.02 0.00 0.24 0.24 0.00
-6.2: 0.97 0.05 0.00 0.77 0.03 0.01
-6.0: 1.35 0.06 0.01 1.10 0.02 0.01
-5.8: 1.83 0.07 0.01 1.53 0.03 0.01
-5.6: 2.09 0.06 0.01 1.82 0.02 0.01
-5.4: 0.91 0.06 0.01 0.63 0.01 0.05
-5.2: 0.37 0.07 0.01 0.09 0.00 0.06
-5.0: 0.19 0.04 0.01 0.02 0.00 0.03
-4.8: 0.50 0.11 0.04 0.04 0.01 0.06
-4.6: 0.37 0.08 0.03 0.03 0.01 0.04
-4.4: 0.30 0.07 0.03 0.02 0.00 0.01
-4.2: 0.30 0.07 0.04 0.01 0.00 0.01
-4.0: 0.25 0.05 0.02 0.01 0.00 0.02
-3.8: 0.44 0.09 0.01 0.02 0.01 0.10
-3.6: 0.57 0.13 0.01 0.02 0.01 0.14
-3.4: 0.52 0.13 0.00 0.02 0.01 0.10
-3.2: 0.59 0.16 0.00 0.02 0.01 0.08
-3.0: 1.10 0.31 0.00 0.03 0.01 0.16
-2.8: 1.10 0.31 0.00 0.03 0.01 0.15
-2.6: 0.99 0.30 0.00 0.03 0.01 0.10
-2.4: 1.14 0.34 0.00 0.04 0.01 0.13
-2.2: 1.17 0.37 0.00 0.05 0.01 0.11
-2.0: 1.22 0.39 0.00 0.06 0.01 0.13
-1.8: 1.48 0.38 0.00 0.05 0.01 0.38
-1.6: 1.68 0.48 0.00 0.06 0.02 0.34
-1.4: 1.90 0.63 0.00 0.07 0.02 0.23
-1.2: 1.65 0.52 0.00 0.06 0.02 0.28
-1.0: 1.01 0.29 0.00 0.03 0.01 0.24
-0.8: 1.21 0.28 0.00 0.01 0.01 0.45
-0.6: 0.75 0.18 0.00 0.01 0.00 0.26
-0.4: 0.14 0.03 0.00 0.00 0.00 0.05
-0.2: 0.50 0.09 0.00 0.00 0.00 0.21
0.0: 0.38 0.07 0.00 0.00 0.00 0.16
0.2: 0.02 0.00 0.00 0.00 0.00 0.01
3.4: 0.01 0.00 0.00 0.00 0.00 0.00
3.6: 0.07 0.01 0.00 0.00 0.00 0.01
3.8: 0.13 0.02 0.00 0.00 0.00 0.02
4.0: 0.04 0.01 0.00 0.00 0.00 0.01
4.2: 0.19 0.02 0.01 0.00 0.00 0.02
4.4: 0.23 0.03 0.01 0.00 0.00 0.02
4.6: 0.24 0.02 0.02 0.00 0.00 0.01
4.8: 0.34 0.04 0.05 0.00 0.00 0.01
5.0: 0.36 0.04 0.05 0.00 0.00 0.01
5.2: 0.34 0.03 0.05 0.00 0.00 0.00
5.4: 0.50 0.04 0.07 0.00 0.00 0.00
5.6: 0.51 0.04 0.07 0.00 0.00 0.00
5.8: 0.49 0.04 0.05 0.00 0.00 0.00
6.0: 0.39 0.03 0.03 0.00 0.00 0.00

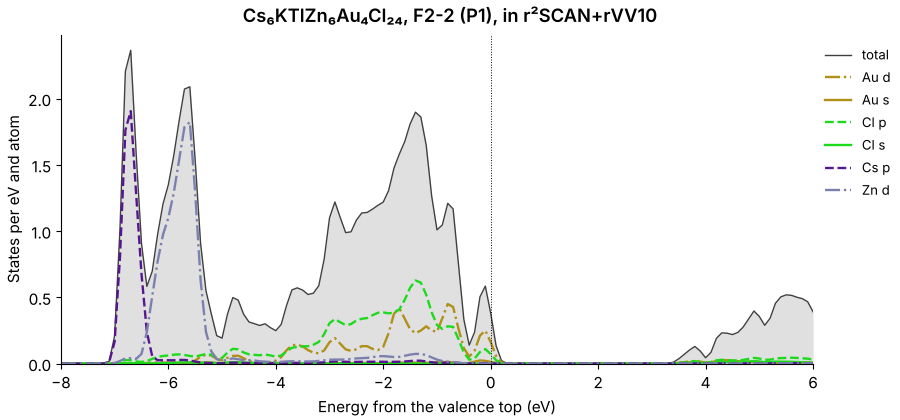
Density of states of F2-2, smeared by 0.1 eV. The gap on the k-mesh is 3.51 eV. The valence top has most weight on Au d, and the conduction bottom on Au d. No bands along a path were calculated for this cell of 42 atoms.

F3-2, an ordering of polymorph F3, has 42 atoms in the cell that was calculated.
Relaxed:
P1; a 9.551, b 9.890, c 13.865, α 83.6, β 76.8, γ 89.5
Cs 0.710 0.043 0.691
Cs 0.776 0.241 0.016
Cs 0.055 0.798 0.969
Cs 0.181 0.954 0.309
Cs 0.447 0.426 0.357
Cs 0.502 0.540 0.696
K 0.104 0.360 0.160
Tl 0.017 0.470 0.587
Zn 0.521 0.849 0.018
Zn 0.850 0.256 0.398
Zn 0.168 0.151 0.692
Zn 0.609 0.920 0.425
Zn 0.336 0.175 0.913
Zn 0.235 0.806 0.600
Au 0.804 0.641 0.814
Au 0.743 0.884 0.178
Au 0.431 0.505 0.033
Au 0.885 0.680 0.301
Cl 0.822 0.714 0.649
Cl 0.256 0.693 0.466
Cl 0.166 0.667 0.740
Cl 0.956 0.232 0.764
Cl 0.780 0.579 0.981
Cl 0.533 0.763 0.177
Cl 0.423 0.703 0.929
Cl 0.727 0.941 0.929
Cl 0.159 0.322 0.942
Cl 0.552 0.269 0.853
Cl 0.426 0.310 0.138
Cl 0.336 0.006 0.046
Cl 0.090 0.284 0.384
Cl 0.723 0.345 0.532
Cl 0.789 0.342 0.257
Cl 0.111 0.658 0.203
Cl 0.504 0.062 0.332
Cl 0.946 0.016 0.155
Cl 0.824 0.017 0.435
Cl 0.665 0.693 0.411
Cl 0.470 0.886 0.588
Cl 0.288 0.030 0.800
Cl 0.107 0.000 0.590
Cl 0.317 0.313 0.601
Cs has 8 or 9 Cl at 3.32–4.03 Å; K has 5 Cl at 3.00–3.08 Å; Tl has 7 Cl at 3.11–3.56 Å; Zn has 4 Cl at 2.19–2.37 Å; Au has 2 Cl at 2.28–2.34 Å.
By those neighbours, the Cs polyhedra share corners, edges and faces with one another and form a three-dimensional network; no two K share an anion; no two Tl share an anion; the Zn polyhedra share corners with one another and form isolated groups; no two Au share an anion. All the bonds between cations and anions together form a three-dimensional network.
Volume 30.16 Å³/atom. Energy +5.0 meV/atom above DFT's lowest, where the learned potential had +2.9 above its own lowest of these.
On the final k-mesh, 3×3×2, the largest force is 0.018 eV/Å.
The gap is 3.49 eV, and the smallest direct one 3.51 eV.
The valence top lies at k = (0.333, 0.333, 0.500) in the calculated cell's axes, and is 64% Au d, 26% Cl p and 7% Au s. Its inverse masses along x, y and z are 0.06, 0.08 and 0.09 per electron mass.
The conduction bottom lies at k = (0.000, 0.000, 0.000) in the calculated cell's axes, and is 31% Au d, 22% Cl p, 16% Au s, 14% Cl s and 9% Zn s. Its inverse masses along x, y and z are 1.53, 0.97 and 0.86 per electron mass.
The relaxation and the bands in r²SCAN+rVV10 took 45.25 CPU core-hours.
In our DFT code, on that code's own k-mesh, r²SCAN without rVV10 gives a gap of 3.51 eV and the hybrid with 34.3% exact exchange 6.10 eV. That share is 1/ε∞, with ε∞ = 2.92 from r²SCAN's linear response for a separately relaxed structure of the compound. Adding the shift gives 6.08 eV.

S129, an ordered state, has 42 atoms in the cell that was calculated.
Relaxed:
P1; a 10.202, b 12.361, c 12.545, α 118.7, β 104.5, γ 99.4
Cs 0.836 0.626 0.959
Cs 0.082 0.736 0.735
Cs 0.452 0.517 0.501
Cs 0.786 0.985 0.664
Cs 0.849 0.331 0.336
Cs 0.468 0.223 0.910
K 0.489 0.956 0.223
Tl 0.041 0.366 0.065
Zn 0.665 0.934 0.948
Zn 0.690 0.273 0.605
Zn 0.201 0.428 0.759
Zn 0.823 0.683 0.339
Zn 0.214 0.800 0.447
Zn 0.248 0.146 0.110
Au 0.989 0.965 0.138
Au 0.288 0.186 0.576
Au 0.316 0.613 0.206
Au 0.534 0.637 0.079
Cl 0.737 0.791 0.803
Cl 0.136 0.601 0.413
Cl 0.776 0.969 0.162
Cl 0.165 0.450 0.590
Cl 0.773 0.131 0.473
Cl 0.438 0.864 0.922
Cl 0.728 0.287 0.795
Cl 0.799 0.508 0.151
Cl 0.457 0.496 0.856
Cl 0.182 0.934 0.081
Cl 0.128 0.547 0.914
Cl 0.652 0.787 0.301
Cl 0.227 0.784 0.256
Cl 0.144 0.211 0.695
Cl 0.018 0.872 0.450
Cl 0.134 0.094 0.905
Cl 0.774 0.645 0.482
Cl 0.437 0.182 0.467
Cl 0.418 0.934 0.617
Cl 0.759 0.133 0.985
Cl 0.486 0.201 0.196
Cl 0.403 0.445 0.177
Cl 0.145 0.263 0.244
Cl 0.765 0.467 0.629
Cs has 7 to 10 Cl at 3.38–4.10 Å (uncounted ones from 4.07); K has 8 Cl at 3.08–3.37 Å; Tl has 8 Cl at 3.12–3.70 Å; Zn has 4 Cl at 2.20–2.42 Å; Au has 2 Cl at 2.28–2.32 Å.
By those neighbours, the Cs polyhedra share corners, edges and faces with one another and form a three-dimensional network; no two K share an anion; no two Tl share an anion; the Zn polyhedra share corners with one another and form isolated groups; no two Au share an anion. All the bonds between cations and anions together form a three-dimensional network.
Volume 30.14 Å³/atom. Energy +7.5 meV/atom above DFT's lowest, where the learned potential had +8.4 above its own lowest of these.
On the final k-mesh, 3×3×3, the largest force is 0.042 eV/Å.
The gap is 3.73 eV, and the smallest direct one 3.76 eV.
The valence top lies at k = (0.333, 0.000, 0.000) in the calculated cell's axes, and is 56% Au d, 24% Cl p, 11% Au s and 6% Tl s. Its inverse masses along x, y and z are 0.14, 0.08 and 0.01 per electron mass.
The conduction bottom lies at k = (0.000, 0.000, 0.000) in the calculated cell's axes, and is 29% Au d, 22% Cl p, 18% Au s, 14% Cl s and 5% Zn s. Its inverse masses along x, y and z are 1.17, 0.79 and 0.85 per electron mass.
The relaxation and the bands in r²SCAN+rVV10 took 4845 s on 60 CPU cores (AMD EPYC).
In our DFT code, on that code's own k-mesh, r²SCAN without rVV10 gives a gap of 3.75 eV and the hybrid with 34.3% exact exchange 6.26 eV. That share is 1/ε∞, with ε∞ = 2.92 from r²SCAN's linear response for a separately relaxed structure of the compound. Adding the shift gives 6.23 eV.

S15, an ordered state, has 42 atoms in the cell that was calculated.
Its relaxation, from the learned potential's structure, with the volume in Å³/atom, the pressure in GPa, the largest force in eV/Å and the energy in meV/atom above the last step's:
29.498 +0.09 0.132 +0.55
30.092 -0.24 0.129 +1.12
29.500 +0.04 0.016 0.00
Relaxed:
P1; a 9.508, b 12.040, c 12.690, α 100.7, β 103.3, γ 112.9
Cs 0.739 0.113 0.020
Cs 0.798 0.287 0.417
Cs 0.427 0.450 0.347
Cs 0.474 0.591 0.758
Cs 0.093 0.749 0.690
Cs 0.164 0.930 0.085
K 0.743 0.576 0.103
Tl 0.158 0.471 0.001
Zn 0.209 0.098 0.446
Zn 0.361 0.239 0.002
Zn 0.820 0.455 0.758
Zn 0.076 0.579 0.351
Zn 0.540 0.804 0.103
Zn 0.679 0.940 0.655
Au 0.056 0.173 0.655
Au 0.485 0.155 0.717
Au 0.391 0.869 0.375
Au 0.836 0.868 0.449
Cl 0.593 0.317 0.152
Cl 0.951 0.956 0.325
Cl 0.621 0.028 0.517
Cl 0.180 0.269 0.537
Cl 0.321 0.052 0.894
Cl 0.372 0.150 0.348
Cl 0.720 0.311 0.855
Cl 0.523 0.891 0.759
Cl 0.274 0.625 0.510
Cl 0.635 0.429 0.598
Cl 0.160 0.220 0.076
Cl 0.881 0.635 0.890
Cl 0.019 0.392 0.234
Cl 0.031 0.441 0.717
Cl 0.502 0.653 0.192
Cl 0.387 0.389 0.911
Cl 0.717 0.771 0.568
Cl 0.310 0.725 0.949
Cl 0.867 0.600 0.388
Cl 0.574 0.990 0.208
Cl 0.935 0.086 0.777
Cl 0.740 0.820 0.030
Cl 0.255 0.996 0.576
Cl 0.156 0.712 0.237
Cs has 9 Cl at 3.37–4.05 Å (uncounted ones from 4.05); K has 7 Cl at 3.13–3.45 Å; Tl has 7 Cl at 3.07–3.66 Å; Zn has 4 Cl at 2.19–2.38 Å; Au has 2 Cl at 2.30–2.31 Å.
By those neighbours, the Cs polyhedra share corners, edges and faces with one another and form sheets; no two K share an anion; no two Tl share an anion; no two Zn share an anion; no two Au share an anion. All the bonds between cations and anions together form a three-dimensional network.

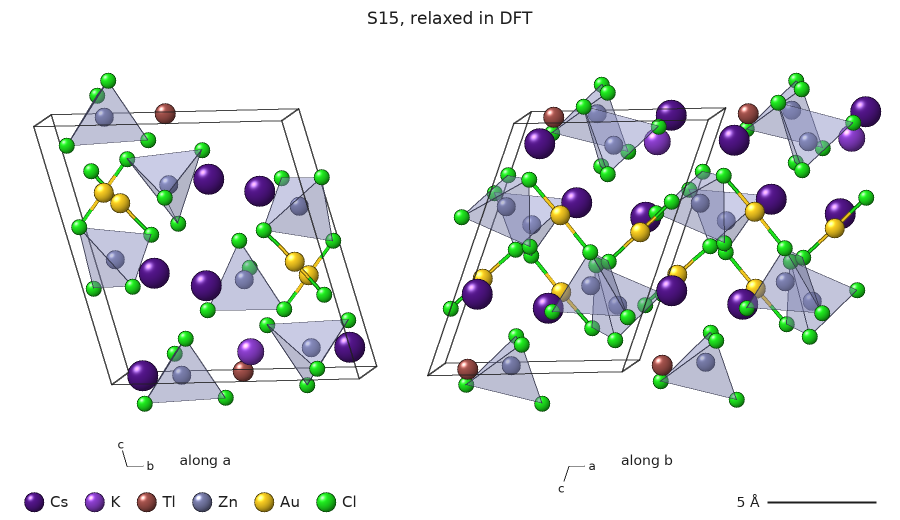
S15, relaxed in DFT, seen along a (left) and along b (right), with its conventional cell outlined. Polyhedra are drawn round Zn, and the bonds of Cs, K and Tl are left out.

Volume 29.50 Å³/atom. Energy +2.6 meV/atom above DFT's lowest, where the learned potential had +3.1 above its own lowest of these.
On the final k-mesh, 3×2×2, the largest force is 0.014 eV/Å.
The gap is 3.62 eV, and the smallest direct one 3.72 eV.
The valence top lies at k = (0.333, 0.000, 0.500) in the calculated cell's axes, and is 61% Au d, 25% Cl p and 10% Au s. Its inverse masses along x, y and z are 0.29, 0.04 and 0.15 per electron mass.
The conduction bottom lies at k = (0.000, 0.000, 0.000) in the calculated cell's axes, and is 31% Au d, 22% Cl p, 20% Au s, 15% Cl s and 4% Zn s. Its inverse masses along x, y and z are 0.92, 0.94 and 0.74 per electron mass.
The relaxation and the bands in r²SCAN+rVV10 took 2256 s on 60 CPU cores (Intel(R) Xeon(R) Processor).
In our DFT code, on that code's own k-mesh, r²SCAN without rVV10 gives a gap of 3.64 eV and the hybrid with 34.3% exact exchange 6.26 eV. That share is 1/ε∞, with ε∞ = 2.92 from r²SCAN's linear response for a separately relaxed structure of the compound. Adding the shift gives 6.24 eV.
The density of states per eV and atom, smeared by 0.1 eV, against the energy in eV from the valence top. An orbital's share counts only what lies in the atoms' spheres. Energies with no states are left out. Columns: total, Cl p, Zn s, Zn d, Cs p, Cs d, Au d, Tl p.
-7.0: 0.35 0.00 0.00 0.01 0.28 0.00 0.00 0.00
-6.8: 1.64 0.02 0.00 0.03 1.31 0.00 0.00 0.00
-6.6: 1.96 0.02 0.00 0.04 1.58 0.00 0.00 0.00
-6.4: 0.47 0.01 0.00 0.09 0.29 0.00 0.01 0.00
-6.2: 0.83 0.06 0.00 0.59 0.03 0.00 0.03 0.00
-6.0: 1.01 0.04 0.00 0.81 0.02 0.00 0.02 0.00
-5.8: 1.20 0.05 0.00 0.98 0.02 0.00 0.02 0.00
-5.6: 1.43 0.07 0.01 1.13 0.02 0.00 0.03 0.00
-5.4: 1.58 0.10 0.02 1.16 0.02 0.00 0.05 0.00
-5.2: 1.50 0.08 0.01 1.13 0.01 0.00 0.05 0.00
-5.0: 0.65 0.08 0.02 0.30 0.01 0.00 0.06 0.00
-4.8: 0.23 0.05 0.02 0.02 0.00 0.00 0.03 0.00
-4.6: 0.20 0.05 0.03 0.01 0.01 0.00 0.01 0.00
-4.4: 0.28 0.07 0.04 0.01 0.01 0.00 0.01 0.00
-4.2: 0.28 0.05 0.03 0.01 0.00 0.00 0.00 0.00
-4.0: 0.45 0.10 0.05 0.01 0.01 0.00 0.02 0.00
-3.8: 0.55 0.14 0.01 0.02 0.01 0.00 0.09 0.00
-3.6: 0.60 0.16 0.00 0.02 0.01 0.00 0.08 0.00
-3.4: 0.59 0.15 0.00 0.02 0.01 0.00 0.11 0.00
-3.2: 0.76 0.22 0.00 0.04 0.01 0.00 0.12 0.00
-3.0: 0.73 0.22 0.01 0.03 0.01 0.00 0.08 0.00
-2.8: 0.49 0.15 0.00 0.02 0.00 0.00 0.04 0.00
-2.6: 0.90 0.28 0.00 0.03 0.01 0.00 0.05 0.00
-2.4: 1.06 0.33 0.00 0.04 0.02 0.00 0.06 0.00
-2.2: 0.96 0.29 0.00 0.04 0.01 0.00 0.07 0.00
-2.0: 0.91 0.27 0.00 0.04 0.01 0.00 0.11 0.00
-1.8: 1.35 0.36 0.00 0.05 0.01 0.00 0.29 0.00
-1.6: 1.67 0.46 0.00 0.06 0.02 0.00 0.35 0.00
-1.4: 1.64 0.47 0.00 0.06 0.01 0.00 0.35 0.00
-1.2: 1.81 0.51 0.00 0.05 0.01 0.00 0.43 0.00
-1.0: 1.95 0.57 0.00 0.06 0.01 0.00 0.47 0.00
-0.8: 1.69 0.47 0.00 0.06 0.01 0.00 0.47 0.00
-0.6: 0.89 0.23 0.00 0.02 0.00 0.00 0.28 0.00
-0.4: 0.30 0.07 0.00 0.00 0.00 0.00 0.10 0.00
-0.2: 0.41 0.07 0.00 0.00 0.00 0.00 0.17 0.00
0.0: 0.25 0.04 0.00 0.00 0.00 0.00 0.10 0.00
0.2: 0.02 0.00 0.00 0.00 0.00 0.00 0.01 0.00
3.6: 0.04 0.00 0.00 0.00 0.00 0.00 0.01 0.00
3.8: 0.16 0.02 0.00 0.00 0.00 0.00 0.02 0.00
4.0: 0.12 0.01 0.00 0.00 0.00 0.00 0.01 0.00
4.2: 0.13 0.01 0.00 0.00 0.00 0.00 0.01 0.00
4.4: 0.26 0.03 0.00 0.00 0.00 0.00 0.02 0.01
4.6: 0.22 0.03 0.00 0.00 0.00 0.00 0.02 0.00
4.8: 0.04 0.00 0.00 0.00 0.00 0.00 0.00 0.00
5.0: 0.27 0.02 0.04 0.00 0.00 0.00 0.00 0.02
5.2: 0.41 0.04 0.06 0.00 0.00 0.01 0.00 0.04
5.4: 0.47 0.04 0.06 0.00 0.00 0.01 0.01 0.05
5.6: 0.40 0.04 0.07 0.00 0.00 0.01 0.00 0.03
5.8: 0.44 0.04 0.06 0.00 0.00 0.01 0.00 0.01
6.0: 0.56 0.05 0.07 0.00 0.00 0.02 0.00 0.01
6.2: 0.40 0.03 0.03 0.00 0.00 0.02 0.00 0.00
6.4: 0.48 0.02 0.02 0.00 0.00 0.04 0.00 0.00
6.6: 0.58 0.03 0.01 0.00 0.00 0.05 0.00 0.00
6.8: 0.61 0.03 0.01 0.00 0.00 0.06 0.00 0.00
7.0: 0.68 0.03 0.01 0.00 0.00 0.07 0.00 0.00
7.2: 0.76 0.03 0.01 0.01 0.01 0.09 0.00 0.00
7.4: 0.76 0.04 0.01 0.00 0.01 0.09 0.00 0.00
7.6: 0.81 0.04 0.01 0.01 0.01 0.11 0.00 0.00
7.8: 0.82 0.04 0.01 0.01 0.01 0.12 0.00 0.00
8.0: 0.93 0.04 0.01 0.01 0.01 0.14 0.00 0.00
8.2: 0.93 0.04 0.01 0.01 0.01 0.15 0.00 0.00
8.4: 0.79 0.04 0.01 0.01 0.01 0.14 0.00 0.00
8.6: 0.79 0.04 0.01 0.01 0.01 0.14 0.00 0.00

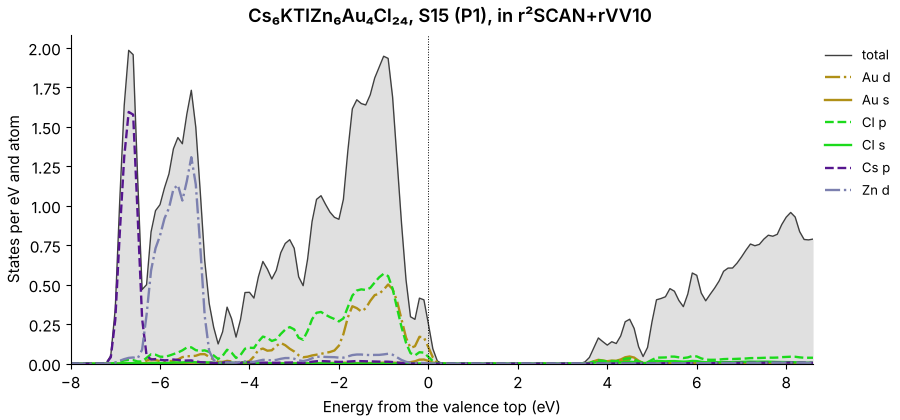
Density of states of S15, smeared by 0.1 eV. The gap on the k-mesh is 3.62 eV. The valence top has most weight on Au d, and the conduction bottom on Au d. No bands along a path were calculated for this cell of 42 atoms.

S153, an ordered state, has 42 atoms in the cell that was calculated.
Relaxed:
P1; a 9.579, b 9.925, c 13.891, α 85.1, β 75.9, γ 88.2
Cs 0.710 0.013 0.698
Cs 0.775 0.254 0.017
Cs 0.173 0.945 0.318
Cs 0.099 0.359 0.155
Cs 0.977 0.473 0.607
Cs 0.444 0.517 0.729
K 0.446 0.388 0.389
Tl 0.031 0.821 0.977
Zn 0.497 0.877 0.028
Zn 0.828 0.239 0.415
Zn 0.166 0.131 0.696
Zn 0.601 0.904 0.430
Zn 0.335 0.178 0.904
Zn 0.241 0.792 0.601
Au 0.777 0.617 0.910
Au 0.731 0.906 0.180
Au 0.443 0.543 0.046
Au 0.884 0.692 0.281
Cl 0.737 0.668 0.755
Cl 0.262 0.669 0.469
Cl 0.132 0.692 0.748
Cl 0.947 0.193 0.777
Cl 0.833 0.578 0.061
Cl 0.516 0.796 0.184
Cl 0.397 0.728 0.944
Cl 0.714 0.943 0.942
Cl 0.170 0.341 0.911
Cl 0.558 0.255 0.855
Cl 0.456 0.365 0.158
Cl 0.323 0.047 0.055
Cl 0.065 0.272 0.402
Cl 0.686 0.320 0.552
Cl 0.756 0.325 0.281
Cl 0.112 0.692 0.180
Cl 0.477 0.059 0.363
Cl 0.939 0.026 0.155
Cl 0.814 0.998 0.440
Cl 0.663 0.682 0.395
Cl 0.477 0.848 0.596
Cl 0.292 0.017 0.802
Cl 0.118 0.989 0.582
Cl 0.297 0.299 0.607
Cs has 7 to 9 Cl at 3.32–3.91 Å; K has 7 Cl at 3.06–3.65 Å; Tl has 7 Cl at 3.08–3.53 Å; Zn has 4 Cl at 2.19–2.40 Å; Au has 2 Cl at 2.28–2.34 Å.
By those neighbours, the Cs polyhedra share corners, edges and faces with one another and form a three-dimensional network; no two K share an anion; no two Tl share an anion; the Zn polyhedra share corners with one another and form isolated groups; no two Au share an anion. All the bonds between cations and anions together form a three-dimensional network.
Volume 30.38 Å³/atom. Energy +11.0 meV/atom above DFT's lowest, where the learned potential had +8.9 above its own lowest of these.
On the final k-mesh, 3×3×2, the largest force is 0.035 eV/Å.
The gap is 3.52 eV, and the smallest direct one 3.55 eV.
The valence top lies at k = (0.333, 0.000, 0.500) in the calculated cell's axes, and is 69% Au d, 17% Cl p and 12% Au s. Its inverse masses along x, y and z are 0.10, 0.07 and 0.03 per electron mass.
The conduction bottom lies at k = (0.000, 0.000, 0.000) in the calculated cell's axes, and is 30% Au d, 22% Cl p, 15% Au s, 14% Cl s and 10% Zn s. Its inverse masses along x, y and z are 1.20, 1.04 and 0.95 per electron mass.
The relaxation and the bands in r²SCAN+rVV10 took 231.44 CPU core-hours.
In our DFT code, on that code's own k-mesh, r²SCAN without rVV10 gives a gap of 3.54 eV and the hybrid with 34.3% exact exchange 6.10 eV. That share is 1/ε∞, with ε∞ = 2.92 from r²SCAN's linear response for a separately relaxed structure of the compound. Adding the shift gives 6.08 eV.

S17, an ordered state, has 42 atoms in the cell that was calculated.
Its relaxation, from the learned potential's structure, with the volume in Å³/atom, the pressure in GPa, the largest force in eV/Å and the energy in meV/atom above the last step's:
29.553 +0.09 0.153 +0.72
30.148 -0.20 0.152 +1.31
29.490 +0.07 0.046 +0.09
29.492 +0.04 0.028 0.00
Relaxed:
P1; a 9.470, b 11.882, c 12.650, α 100.9, β 102.5, γ 111.2
Cs 0.760 0.144 0.026
Cs 0.786 0.269 0.427
Cs 0.432 0.474 0.358
Cs 0.470 0.610 0.746
Cs 0.114 0.790 0.698
Cs 0.151 0.946 0.084
K 0.744 0.582 0.075
Tl 0.130 0.479 0.985
Zn 0.219 0.128 0.450
Zn 0.376 0.268 0.011
Zn 0.816 0.472 0.748
Zn 0.090 0.603 0.338
Zn 0.526 0.825 0.086
Zn 0.696 0.924 0.660
Au 0.073 0.190 0.672
Au 0.491 0.167 0.707
Au 0.575 0.824 0.352
Au 0.898 0.823 0.366
Cl 0.606 0.349 0.158
Cl 0.954 0.017 0.334
Cl 0.634 0.993 0.505
Cl 0.197 0.296 0.559
Cl 0.346 0.082 0.906
Cl 0.369 0.167 0.341
Cl 0.715 0.324 0.846
Cl 0.540 0.920 0.769
Cl 0.289 0.682 0.499
Cl 0.617 0.418 0.591
Cl 0.174 0.253 0.084
Cl 0.875 0.654 0.876
Cl 0.022 0.396 0.272
Cl 0.032 0.462 0.711
Cl 0.495 0.665 0.184
Cl 0.390 0.416 0.915
Cl 0.725 0.749 0.599
Cl 0.298 0.733 0.942
Cl 0.870 0.629 0.389
Cl 0.552 0.007 0.192
Cl 0.945 0.083 0.781
Cl 0.736 0.833 0.029
Cl 0.274 0.011 0.562
Cl 0.111 0.694 0.198
Cs has 8 to 10 Cl at 3.40–3.97 Å; K has 7 Cl at 3.09–3.69 Å (uncounted ones from 3.76); Tl has 7 Cl at 3.07–3.53 Å; Zn has 4 Cl at 2.18–2.43 Å; Au has 2 Cl at 2.29–2.32 Å.
By those neighbours, the Cs polyhedra share corners, edges and faces with one another and form sheets; no two K share an anion; no two Tl share an anion; no two Zn share an anion; no two Au share an anion. All the bonds between cations and anions together form a three-dimensional network.

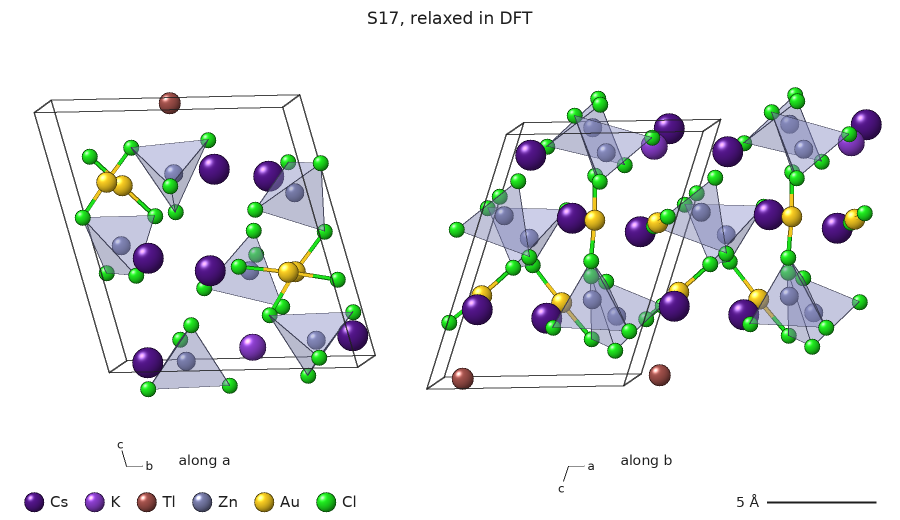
S17, relaxed in DFT, seen along a (left) and along b (right), with its conventional cell outlined. Polyhedra are drawn round Zn, and the bonds of Cs, K and Tl are left out.

Volume 29.49 Å³/atom. Energy +2.9 meV/atom above DFT's lowest, where the learned potential had +3.6 above its own lowest of these.
On the final k-mesh, 3×2×2, the largest force is 0.030 eV/Å.
The gap is 3.48 eV, and the smallest direct one 3.55 eV.
The valence top lies at k = (0.333, 0.500, 0.500) in the calculated cell's axes, and is 64% Au d, 23% Cl p and 11% Au s. Its inverse masses along x, y and z are 0.31, 0.14 and 0.20 per electron mass.
The conduction bottom lies at k = (0.000, 0.000, 0.500) in the calculated cell's axes, and is 31% Au d, 25% Cl p, 22% Au s, 11% Cl s and 4% Tl p. Its inverse masses along x, y and z are 0.56, 0.74 and 0.09 per electron mass.
The relaxation and the bands in r²SCAN+rVV10 took 2515 s on 60 CPU cores (Intel(R) Xeon(R) Processor).
In our DFT code, on that code's own k-mesh, r²SCAN without rVV10 gives a gap of 3.49 eV and the hybrid with 34.3% exact exchange 6.12 eV. That share is 1/ε∞, with ε∞ = 2.92 from r²SCAN's linear response for a separately relaxed structure of the compound. Adding the shift gives 6.11 eV.
The density of states per eV and atom, smeared by 0.1 eV, against the energy in eV from the valence top. An orbital's share counts only what lies in the atoms' spheres. Energies with no states are left out. Columns: total, Cl p, Zn s, Zn d, Cs p, Cs d, Au d.
-7.0: 0.36 0.01 0.00 0.01 0.28 0.00 0.00
-6.8: 2.09 0.03 0.00 0.03 1.67 0.00 0.00
-6.6: 1.72 0.02 0.00 0.03 1.41 0.00 0.00
-6.4: 0.18 0.01 0.00 0.05 0.10 0.00 0.00
-6.2: 0.53 0.04 0.00 0.37 0.01 0.00 0.02
-6.0: 0.79 0.05 0.00 0.58 0.02 0.00 0.03
-5.8: 1.93 0.10 0.00 1.54 0.03 0.00 0.03
-5.6: 2.13 0.08 0.00 1.80 0.03 0.00 0.02
-5.4: 1.47 0.08 0.01 1.12 0.02 0.00 0.04
-5.2: 0.98 0.08 0.01 0.64 0.01 0.00 0.06
-5.0: 0.39 0.06 0.02 0.14 0.01 0.00 0.04
-4.8: 0.19 0.04 0.02 0.01 0.01 0.00 0.01
-4.6: 0.41 0.10 0.05 0.01 0.01 0.00 0.02
-4.4: 0.45 0.10 0.05 0.02 0.01 0.00 0.03
-4.2: 0.26 0.05 0.02 0.01 0.00 0.00 0.01
-4.0: 0.20 0.05 0.02 0.00 0.00 0.00 0.01
-3.8: 0.48 0.11 0.01 0.02 0.00 0.00 0.10
-3.6: 0.62 0.16 0.01 0.02 0.00 0.00 0.12
-3.4: 0.87 0.23 0.01 0.03 0.01 0.00 0.15
-3.2: 0.63 0.18 0.01 0.03 0.01 0.00 0.07
-3.0: 0.68 0.20 0.01 0.03 0.01 0.00 0.05
-2.8: 0.69 0.21 0.00 0.03 0.01 0.00 0.05
-2.6: 0.92 0.26 0.00 0.03 0.01 0.00 0.11
-2.4: 1.04 0.30 0.00 0.04 0.01 0.00 0.10
-2.2: 1.09 0.32 0.00 0.04 0.01 0.00 0.12
-2.0: 0.96 0.27 0.00 0.04 0.01 0.00 0.17
-1.8: 1.41 0.39 0.00 0.05 0.01 0.00 0.28
-1.6: 1.74 0.46 0.00 0.06 0.02 0.00 0.42
-1.4: 1.79 0.54 0.00 0.06 0.02 0.00 0.33
-1.2: 1.85 0.58 0.00 0.06 0.02 0.00 0.34
-1.0: 1.74 0.53 0.00 0.06 0.01 0.00 0.38
-0.8: 1.46 0.39 0.00 0.04 0.01 0.00 0.44
-0.6: 0.84 0.21 0.00 0.02 0.00 0.00 0.28
-0.4: 0.24 0.05 0.00 0.00 0.00 0.00 0.09
-0.2: 0.24 0.04 0.00 0.00 0.00 0.00 0.10
0.0: 0.22 0.03 0.00 0.00 0.00 0.00 0.10
0.2: 0.01 0.00 0.00 0.00 0.00 0.00 0.01
3.4: 0.05 0.01 0.00 0.00 0.00 0.00 0.01
3.6: 0.16 0.02 0.00 0.00 0.00 0.00 0.02
3.8: 0.09 0.01 0.00 0.00 0.00 0.00 0.01
4.0: 0.14 0.02 0.00 0.00 0.00 0.00 0.01
4.2: 0.19 0.02 0.00 0.00 0.00 0.00 0.02
4.4: 0.22 0.02 0.00 0.00 0.00 0.00 0.02
4.6: 0.11 0.01 0.00 0.00 0.00 0.00 0.01
4.8: 0.10 0.01 0.01 0.00 0.00 0.00 0.00
5.0: 0.33 0.03 0.02 0.00 0.00 0.00 0.00
5.2: 0.44 0.04 0.05 0.00 0.00 0.01 0.01
5.4: 0.39 0.04 0.07 0.00 0.00 0.01 0.00
5.6: 0.53 0.05 0.10 0.00 0.00 0.01 0.00
5.8: 0.50 0.05 0.07 0.00 0.00 0.01 0.00
6.0: 0.43 0.03 0.05 0.00 0.00 0.02 0.00
6.2: 0.46 0.03 0.02 0.00 0.00 0.03 0.00
6.4: 0.49 0.02 0.02 0.00 0.00 0.04 0.00
6.6: 0.52 0.02 0.01 0.00 0.00 0.05 0.00
6.8: 0.62 0.03 0.01 0.00 0.00 0.06 0.00
7.0: 0.67 0.03 0.01 0.00 0.01 0.07 0.00
7.2: 0.73 0.03 0.01 0.00 0.01 0.08 0.00
7.4: 0.73 0.03 0.01 0.00 0.01 0.09 0.00
7.6: 0.79 0.04 0.01 0.01 0.01 0.10 0.00
7.8: 0.82 0.04 0.01 0.01 0.01 0.12 0.00
8.0: 0.89 0.04 0.01 0.01 0.01 0.15 0.00
8.2: 0.90 0.04 0.01 0.01 0.01 0.16 0.00
8.4: 0.83 0.04 0.01 0.01 0.01 0.15 0.00

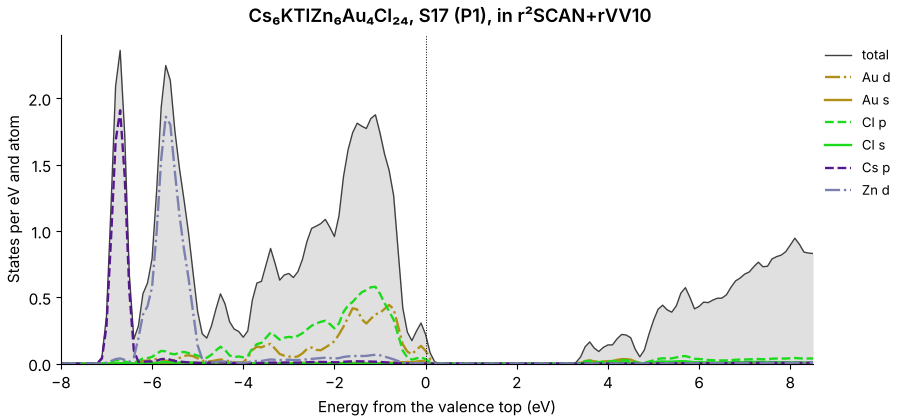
Density of states of S17, smeared by 0.1 eV. The gap on the k-mesh is 3.48 eV. The valence top has most weight on Au d, and the conduction bottom on Au d. No bands along a path were calculated for this cell of 42 atoms.

S18, an ordered state, has 42 atoms in the cell that was calculated.
Relaxed:
P1; a 9.521, b 10.002, c 13.804, α 81.8, β 76.1, γ 88.4
Cs 0.721 0.021 0.689
Cs 0.787 0.250 0.005
Cs 0.186 0.969 0.299
Cs 0.983 0.494 0.577
Cs 0.446 0.432 0.346
Cs 0.454 0.524 0.707
K 0.066 0.820 0.967
Tl 0.096 0.390 0.139
Zn 0.518 0.854 0.017
Zn 0.843 0.246 0.395
Zn 0.165 0.151 0.685
Zn 0.615 0.912 0.422
Zn 0.341 0.174 0.899
Zn 0.242 0.817 0.598
Au 0.797 0.617 0.889
Au 0.741 0.879 0.172
Au 0.435 0.510 0.028
Au 0.897 0.684 0.295
Cl 0.749 0.672 0.733
Cl 0.270 0.705 0.464
Cl 0.141 0.701 0.746
Cl 0.948 0.219 0.761
Cl 0.854 0.575 0.042
Cl 0.526 0.765 0.179
Cl 0.412 0.714 0.933
Cl 0.734 0.934 0.933
Cl 0.176 0.335 0.912
Cl 0.565 0.254 0.840
Cl 0.438 0.309 0.127
Cl 0.334 0.012 0.039
Cl 0.082 0.294 0.374
Cl 0.700 0.323 0.529
Cl 0.782 0.324 0.252
Cl 0.125 0.675 0.193
Cl 0.506 0.057 0.332
Cl 0.949 0.006 0.140
Cl 0.831 0.006 0.430
Cl 0.678 0.686 0.412
Cl 0.481 0.875 0.590
Cl 0.283 0.027 0.796
Cl 0.116 0.011 0.574
Cl 0.303 0.317 0.590
Cs has 7 to 9 Cl at 3.33–3.92 Å; K has 8 Cl at 3.11–3.64 Å; Tl has 6 Cl at 3.07–3.33 Å; Zn has 4 Cl at 2.18–2.38 Å; Au has 2 Cl at 2.27–2.35 Å.
By those neighbours, the Cs polyhedra share corners, edges and faces with one another and form a three-dimensional network; no two K share an anion; no two Tl share an anion; the Zn polyhedra share corners with one another and form isolated groups; no two Au share an anion. All the bonds between cations and anions together form a three-dimensional network.
Volume 30.07 Å³/atom. Energy +4.8 meV/atom above DFT's lowest, where the learned potential had +4.0 above its own lowest of these.
On the final k-mesh, 3×3×2, the largest force is 0.021 eV/Å.
The gap is 3.45 eV, and the smallest direct one 3.47 eV.
The valence top lies at k = (0.000, 0.333, 0.500) in the calculated cell's axes, and is 65% Au d, 22% Cl p and 9% Au s. Its inverse masses along x, y and z are 0.17, 0.07 and 0.05 per electron mass.
The conduction bottom lies at k = (0.000, 0.000, 0.000) in the calculated cell's axes, and is 30% Au d, 22% Cl p, 16% Au s, 14% Cl s and 9% Zn s. Its inverse masses along x, y and z are 1.42, 0.32 and 0.97 per electron mass.
The relaxation and the bands in r²SCAN+rVV10 took 39.8 CPU core-hours.
In our DFT code, on that code's own k-mesh, r²SCAN without rVV10 gives a gap of 3.47 eV and the hybrid with 34.3% exact exchange 6.03 eV. That share is 1/ε∞, with ε∞ = 2.92 from r²SCAN's linear response for a separately relaxed structure of the compound. Adding the shift gives 6.01 eV.

S25, an ordered state, has 42 atoms in the cell that was calculated.
Its relaxation, from the learned potential's structure, with the volume in Å³/atom, the pressure in GPa, the largest force in eV/Å and the energy in meV/atom above the last step's:
29.762 +0.10 0.182 +0.52
30.361 -0.21 0.179 +1.15
29.713 +0.04 0.024 0.00
Relaxed:
P1; a 10.176, b 12.349, c 12.471, α 107.5, β 112.9, γ 104.8
Cs 0.204 0.323 0.344
Cs 0.336 0.970 0.235
Cs 0.880 0.982 0.423
Cs 0.781 0.665 0.004
Cs 0.462 0.989 0.646
Cs 0.228 0.676 0.775
K 0.536 0.258 0.056
Tl 0.670 0.703 0.632
Zn 0.750 0.020 0.067
Zn 0.403 0.324 0.719
Zn 0.768 0.335 0.582
Zn 0.131 0.651 0.316
Zn 0.425 0.655 0.213
Zn 0.125 0.988 0.892
Au 0.888 0.122 0.888
Au 0.095 0.376 0.825
Au 0.730 0.614 0.396
Au 0.896 0.439 0.367
Cl 0.964 0.998 0.182
Cl 0.533 0.812 0.412
Cl 0.842 0.212 0.051
Cl 0.684 0.137 0.543
Cl 0.622 0.322 0.855
Cl 0.643 0.083 0.187
Cl 0.431 0.504 0.708
Cl 0.279 0.637 0.491
Cl 0.961 0.362 0.517
Cl 0.244 0.157 0.086
Cl 0.603 0.407 0.489
Cl 0.861 0.505 0.208
Cl 0.474 0.484 0.224
Cl 0.927 0.473 0.803
Cl 0.158 0.575 0.136
Cl 0.013 0.807 0.895
Cl 0.109 0.829 0.338
Cl 0.263 0.284 0.832
Cl 0.500 0.722 0.091
Cl 0.611 0.859 0.866
Cl 0.314 0.989 0.841
Cl 0.976 0.758 0.560
Cl 0.923 0.004 0.730
Cl 0.270 0.159 0.523
Cs has 8 to 10 Cl at 3.32–4.12 Å (uncounted ones from 4.12); K has 8 Cl at 3.07–3.33 Å; Tl has 8 Cl at 3.29–3.61 Å; Zn has 4 Cl at 2.19–2.42 Å; Au has 2 Cl at 2.27–2.33 Å.
By those neighbours, the Cs polyhedra share corners, edges and faces with one another and form a three-dimensional network; no two K share an anion; no two Tl share an anion; the Zn polyhedra share corners with one another and form isolated groups; no two Au share an anion. All the bonds between cations and anions together form a three-dimensional network.

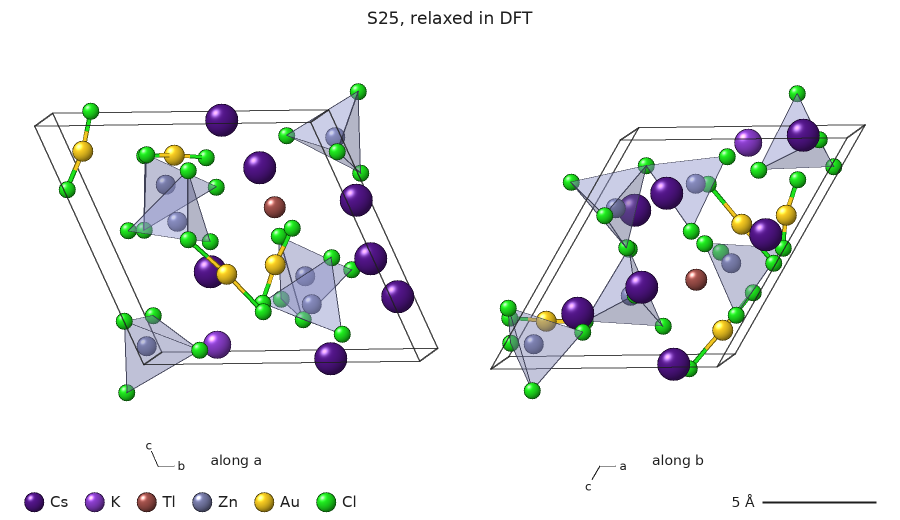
S25, relaxed in DFT, seen along a (left) and along b (right), with its conventional cell outlined. Polyhedra are drawn round Zn, and the bonds of Cs, K and Tl are left out.

Volume 29.71 Å³/atom. Energy +2.6 meV/atom above DFT's lowest, where the learned potential had +4.5 above its own lowest of these.
On the final k-mesh, 3×2×3, the largest force is 0.021 eV/Å.
The gap is 3.75 eV, and the smallest direct one 3.79 eV.
The valence top lies at k = (-0.333, 0.500, 0.333) in the calculated cell's axes, and is 59% Au d, 23% Cl p, 12% Au s and 4% Tl s. Its inverse masses along x, y and z are 0.09, 0.09 and 0.04 per electron mass.
The conduction bottom lies at k = (0.000, 0.000, 0.000) in the calculated cell's axes, and is 31% Au d, 23% Cl p, 18% Au s, 13% Cl s and 5% Zn s. Its inverse masses along x, y and z are 1.03, 0.70 and 0.86 per electron mass.
The relaxation and the bands in r²SCAN+rVV10 took 4072 s on 60 CPU cores (Intel(R) Xeon(R) Processor).
In our DFT code, on that code's own k-mesh, r²SCAN without rVV10 gives a gap of 3.77 eV and the hybrid with 34.3% exact exchange 6.30 eV. That share is 1/ε∞, with ε∞ = 2.92 from r²SCAN's linear response for a separately relaxed structure of the compound. Adding the shift gives 6.28 eV.
The density of states per eV and atom, smeared by 0.1 eV, against the energy in eV from the valence top. An orbital's share counts only what lies in the atoms' spheres. Energies with no states are left out. Columns: total, Cl p, Zn s, Zn d, Cs p, Cs d, Au d.
-7.0: 0.05 0.00 0.00 0.00 0.04 0.00 0.00
-6.8: 1.04 0.01 0.00 0.01 0.84 0.00 0.00
-6.6: 2.07 0.02 0.00 0.03 1.69 0.00 0.00
-6.4: 1.08 0.01 0.00 0.02 0.88 0.00 0.00
-6.2: 0.07 0.00 0.00 0.03 0.03 0.00 0.00
-6.0: 0.54 0.04 0.00 0.38 0.01 0.00 0.02
-5.8: 1.59 0.09 0.00 1.23 0.03 0.00 0.04
-5.6: 2.07 0.09 0.00 1.68 0.03 0.00 0.04
-5.4: 1.98 0.08 0.00 1.65 0.02 0.00 0.02
-5.2: 1.17 0.05 0.01 0.93 0.01 0.00 0.04
-5.0: 0.65 0.08 0.01 0.30 0.01 0.00 0.08
-4.8: 0.35 0.07 0.03 0.05 0.00 0.00 0.04
-4.6: 0.40 0.09 0.04 0.02 0.01 0.00 0.04
-4.4: 0.47 0.10 0.05 0.02 0.01 0.00 0.03
-4.2: 0.28 0.06 0.02 0.01 0.00 0.00 0.02
-4.0: 0.23 0.05 0.02 0.00 0.00 0.00 0.02
-3.8: 0.15 0.03 0.00 0.01 0.00 0.00 0.04
-3.6: 0.46 0.10 0.01 0.02 0.00 0.00 0.12
-3.4: 0.81 0.20 0.01 0.03 0.01 0.00 0.18
-3.2: 0.76 0.20 0.01 0.03 0.01 0.00 0.13
-3.0: 0.68 0.20 0.01 0.02 0.01 0.00 0.07
-2.8: 0.73 0.21 0.01 0.03 0.01 0.00 0.07
-2.6: 0.90 0.25 0.00 0.03 0.01 0.00 0.11
-2.4: 0.82 0.23 0.00 0.03 0.01 0.00 0.10
-2.2: 0.91 0.27 0.00 0.04 0.01 0.00 0.11
-2.0: 1.20 0.35 0.00 0.04 0.01 0.00 0.17
-1.8: 1.21 0.32 0.00 0.04 0.01 0.00 0.27
-1.6: 1.68 0.41 0.00 0.06 0.01 0.00 0.48
-1.4: 1.84 0.52 0.00 0.06 0.02 0.00 0.41
-1.2: 1.88 0.62 0.00 0.07 0.02 0.00 0.25
-1.0: 1.69 0.58 0.00 0.06 0.01 0.00 0.21
-0.8: 1.37 0.43 0.00 0.05 0.01 0.00 0.25
-0.6: 1.20 0.32 0.00 0.03 0.00 0.00 0.37
-0.4: 0.76 0.19 0.00 0.01 0.00 0.00 0.26
-0.2: 0.24 0.05 0.00 0.00 0.00 0.00 0.09
0.0: 0.19 0.03 0.00 0.00 0.00 0.00 0.08
0.2: 0.02 0.00 0.00 0.00 0.00 0.00 0.01
3.6: 0.01 0.00 0.00 0.00 0.00 0.00 0.00
3.8: 0.10 0.01 0.00 0.00 0.00 0.00 0.02
4.0: 0.15 0.02 0.00 0.00 0.00 0.00 0.02
4.2: 0.21 0.03 0.00 0.00 0.00 0.00 0.03
4.4: 0.23 0.03 0.00 0.00 0.00 0.00 0.02
4.6: 0.20 0.02 0.01 0.00 0.00 0.00 0.02
4.8: 0.26 0.02 0.01 0.00 0.00 0.00 0.01
5.0: 0.36 0.03 0.02 0.00 0.00 0.00 0.01
5.2: 0.21 0.02 0.02 0.00 0.00 0.00 0.00
5.4: 0.32 0.03 0.05 0.00 0.00 0.01 0.00
5.6: 0.48 0.04 0.07 0.00 0.00 0.01 0.00
5.8: 0.47 0.05 0.08 0.00 0.00 0.01 0.00
6.0: 0.43 0.05 0.07 0.00 0.00 0.01 0.00
6.2: 0.40 0.03 0.04 0.00 0.00 0.02 0.00
6.4: 0.46 0.03 0.02 0.00 0.00 0.03 0.00
6.6: 0.47 0.02 0.01 0.00 0.00 0.05 0.00
6.8: 0.59 0.03 0.01 0.00 0.00 0.07 0.00
7.0: 0.64 0.03 0.01 0.00 0.01 0.07 0.00
7.2: 0.74 0.03 0.01 0.01 0.01 0.08 0.00
7.4: 0.78 0.04 0.01 0.01 0.01 0.09 0.00
7.6: 0.78 0.04 0.01 0.01 0.01 0.10 0.00
7.8: 0.77 0.03 0.01 0.01 0.01 0.11 0.00
8.0: 0.80 0.04 0.01 0.01 0.01 0.12 0.00
8.2: 0.78 0.03 0.01 0.01 0.01 0.12 0.00
8.4: 0.76 0.03 0.01 0.00 0.01 0.13 0.00

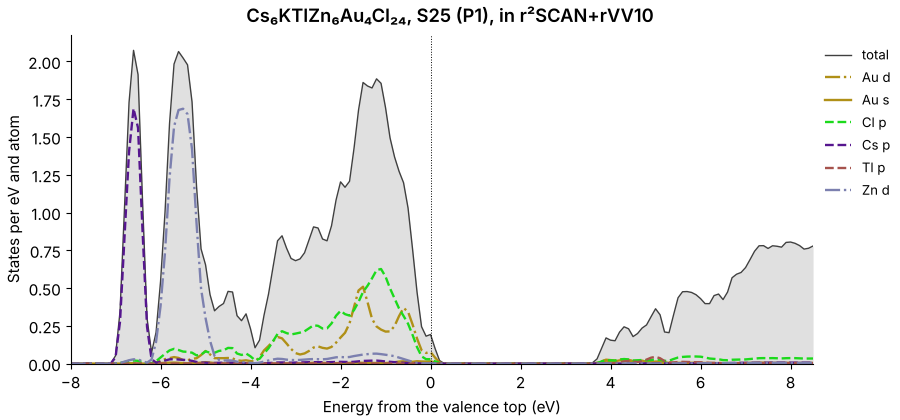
Density of states of S25, smeared by 0.1 eV. The gap on the k-mesh is 3.75 eV. The valence top has most weight on Au d, and the conduction bottom on Au d. No bands along a path were calculated for this cell of 42 atoms.

S2811, an ordered state, assigned to no polymorph, has 42 atoms in the cell that was calculated.
Relaxed:
P1; a 11.814, b 12.631, c 12.688, α 118.3, β 90.7, γ 116.8
Cs 0.177 0.355 0.489
Cs 0.008 0.019 0.994
Cs 0.827 0.630 0.515
Cs 0.717 0.382 0.012
Cs 0.466 0.992 0.512
Cs 0.318 0.647 0.002
K 0.853 0.093 0.713
Tl 0.131 0.907 0.271
Zn 0.784 0.833 0.298
Zn 0.908 0.519 0.798
Zn 0.422 0.129 0.184
Zn 0.582 0.873 0.817
Zn 0.096 0.460 0.197
Zn 0.206 0.183 0.706
Au 0.801 0.175 0.172
Au 0.698 0.650 0.954
Au 0.328 0.362 0.053
Au 0.197 0.806 0.828
Cl 0.767 0.291 0.699
Cl 0.680 0.871 0.444
Cl 0.921 0.007 0.273
Cl 0.043 0.575 0.678
Cl 0.017 0.630 0.995
Cl 0.791 0.626 0.794
Cl 0.871 0.705 0.293
Cl 0.603 0.669 0.112
Cl 0.392 0.674 0.750
Cl 0.259 0.165 0.249
Cl 0.610 0.326 0.240
Cl 0.741 0.841 0.739
Cl 0.647 0.945 0.029
Cl 0.581 0.035 0.789
Cl 0.431 0.985 0.234
Cl 0.345 0.038 0.967
Cl 0.066 0.991 0.704
Cl 0.964 0.404 0.321
Cl 0.195 0.688 0.277
Cl 0.296 0.163 0.548
Cl 0.395 0.306 0.876
Cl 0.122 0.321 0.738
Cl 0.269 0.429 0.235
Cl 0.976 0.300 0.000
Cs has 6 to 9 Cl at 3.35–4.08 Å; K has 7 Cl at 3.05–3.30 Å; Tl has 7 Cl at 3.06–3.32 Å; Zn has 4 Cl at 2.20–2.39 Å; Au has 2 Cl at 2.27–2.31 Å.
By those neighbours, the Cs polyhedra share corners, edges and faces with one another and form a three-dimensional network; no two K share an anion; no two Tl share an anion; no two Zn share an anion; no two Au share an anion. All the bonds between cations and anions together form a three-dimensional network.
Volume 33.97 Å³/atom. Energy +38.8 meV/atom above DFT's lowest, where the learned potential had +31.4 above its own lowest of these.
On the final k-mesh, 3×2×3, the largest force is 0.027 eV/Å.
The gap is 3.76 eV, and the smallest direct one 3.82 eV.
The valence top lies at k = (0.000, 0.000, 0.333) in the calculated cell's axes, and is 48% Cl p, 37% Tl s, 9% Au d and 3% Zn d. Its inverse masses along x, y and z are 0.29, 0.10 and 0.21 per electron mass.
The conduction bottom lies at k = (0.000, 0.000, 0.000) in the calculated cell's axes, and is 29% Au d, 20% Cl p, 19% Au s, 16% Cl s and 7% Zn s. Its inverse masses along x, y and z are 1.11, 1.04 and 1.11 per electron mass.
The relaxation and the bands in r²SCAN+rVV10 took 66.45 CPU core-hours.
In our DFT code, on that code's own k-mesh, r²SCAN without rVV10 gives a gap of 3.80 eV and the hybrid with 34.3% exact exchange 6.18 eV. That share is 1/ε∞, with ε∞ = 2.92 from r²SCAN's linear response for a separately relaxed structure of the compound. Adding the shift gives 6.15 eV.

S3, one ordering of polymorph F3, has 42 atoms in the cell that was calculated.
Its relaxation, from the learned potential's structure, with the volume in Å³/atom, the pressure in GPa, the largest force in eV/Å and the energy in meV/atom above the last step's:
30.246 +0.10 0.154 +0.63
29.645 +0.38 0.159 +0.87
30.059 +0.04 0.018 0.00
Relaxed:
P1; a 9.593, b 9.817, c 13.902, α 96.5, β 103.8, γ 90.8
Cs 0.288 0.965 0.691
Cs 0.203 0.755 0.012
Cs 0.952 0.195 0.964
Cs 0.818 0.036 0.306
Cs 0.549 0.567 0.352
Cs 0.511 0.466 0.707
K 0.983 0.533 0.591
Tl 0.883 0.640 0.153
Zn 0.492 0.151 0.021
Zn 0.148 0.735 0.401
Zn 0.826 0.850 0.688
Zn 0.387 0.079 0.425
Zn 0.654 0.824 0.907
Zn 0.765 0.199 0.596
Au 0.207 0.362 0.823
Au 0.266 0.115 0.179
Au 0.569 0.511 0.043
Au 0.115 0.318 0.296
Cl 0.183 0.299 0.657
Cl 0.757 0.309 0.462
Cl 0.841 0.336 0.738
Cl 0.039 0.777 0.763
Cl 0.234 0.418 0.991
Cl 0.482 0.231 0.182
Cl 0.594 0.311 0.945
Cl 0.284 0.059 0.932
Cl 0.819 0.667 0.923
Cl 0.432 0.734 0.854
Cl 0.554 0.710 0.141
Cl 0.675 0.995 0.041
Cl 0.908 0.700 0.386
Cl 0.270 0.651 0.538
Cl 0.208 0.653 0.260
Cl 0.891 0.338 0.196
Cl 0.495 0.937 0.337
Cl 0.057 0.986 0.156
Cl 0.173 0.978 0.434
Cl 0.331 0.307 0.411
Cl 0.529 0.123 0.587
Cl 0.702 0.968 0.793
Cl 0.888 0.002 0.586
Cl 0.686 0.679 0.594
Cs has 8 or 9 Cl at 3.31–3.99 Å; K has 7 Cl at 3.10–3.45 Å; Tl has 5 Cl at 3.08–3.20 Å; Zn has 4 Cl at 2.18–2.38 Å; Au has 2 Cl at 2.28–2.34 Å.
By those neighbours, the Cs polyhedra share corners, edges and faces with one another and form a three-dimensional network; no two K share an anion; no two Tl share an anion; the Zn polyhedra share corners with one another and form isolated groups; no two Au share an anion. All the bonds between cations and anions together form a three-dimensional network.

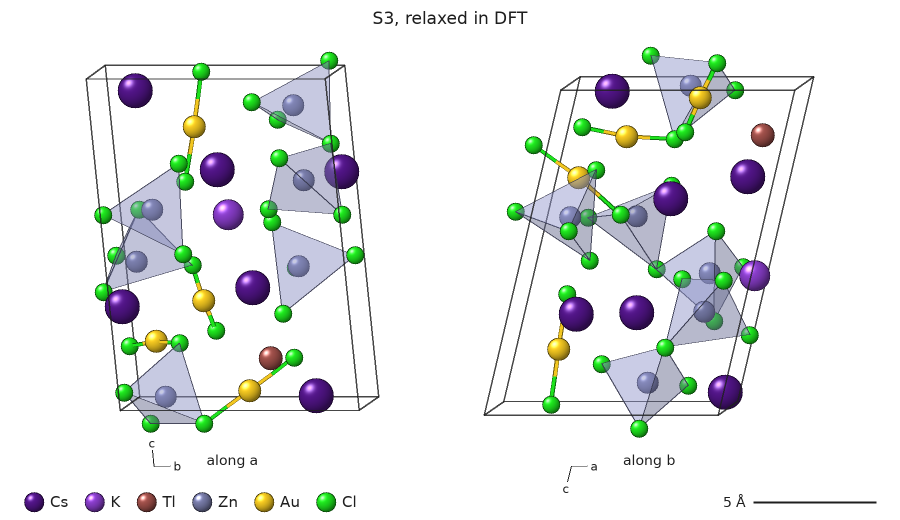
S3, relaxed in DFT, seen along a (left) and along b (right), with its conventional cell outlined. Polyhedra are drawn round Zn, and the bonds of Cs, K and Tl are left out.

Volume 30.06 Å³/atom. Energy +3.4 meV/atom above DFT's lowest, where the learned potential had +2.1 above its own lowest of these.
On the final k-mesh, 3×3×2, the largest force is 0.019 eV/Å.
The gap is 3.49 eV, and the smallest direct one 3.49 eV.
The valence top lies at k = (0.000, 0.333, 0.500) in the calculated cell's axes, and is 62% Au d, 23% Cl p, 9% Au s and 4% Tl s. Its inverse masses along x, y and z are 0.17, 0.06 and 0.07 per electron mass.
The conduction bottom lies at k = (0.000, 0.333, 0.000) in the calculated cell's axes, and is 30% Au d, 23% Cl p, 18% Au s, 11% Cl s and 7% Tl p. Its inverse masses along x, y and z are 1.23, 0.24 and 0.33 per electron mass.
The relaxation and the bands in r²SCAN+rVV10 took 38.53 CPU core-hours.
In our DFT code, on that code's own k-mesh, r²SCAN without rVV10 gives a gap of 3.48 eV and the hybrid with 34.3% exact exchange 5.97 eV. That share is 1/ε∞, with ε∞ = 2.92 from r²SCAN's linear response for a separately relaxed structure of the compound. Adding the shift gives 5.97 eV.
The density of states per eV and atom, smeared by 0.1 eV, against the energy in eV from the valence top. An orbital's share counts only what lies in the atoms' spheres. Energies with no states are left out. Columns: total, Cl p, Zn s, Zn d, Cs p, Au d, Tl s.
-7.0: 0.41 0.01 0.00 0.01 0.33 0.00 0.00
-6.8: 2.08 0.03 0.00 0.04 1.65 0.00 0.00
-6.6: 1.58 0.02 0.00 0.05 1.25 0.00 0.00
-6.4: 0.56 0.02 0.00 0.27 0.18 0.00 0.00
-6.2: 1.11 0.06 0.00 0.88 0.03 0.01 0.00
-6.0: 1.57 0.07 0.01 1.29 0.03 0.01 0.00
-5.8: 2.19 0.07 0.01 1.88 0.04 0.00 0.00
-5.6: 1.76 0.04 0.01 1.56 0.02 0.01 0.00
-5.4: 0.50 0.06 0.01 0.25 0.01 0.05 0.00
-5.2: 0.34 0.06 0.01 0.07 0.00 0.06 0.00
-5.0: 0.23 0.05 0.02 0.02 0.00 0.03 0.00
-4.8: 0.52 0.12 0.04 0.03 0.01 0.07 0.01
-4.6: 0.44 0.09 0.03 0.03 0.01 0.05 0.04
-4.4: 0.31 0.06 0.03 0.02 0.00 0.01 0.03
-4.2: 0.37 0.09 0.05 0.02 0.01 0.01 0.00
-4.0: 0.10 0.03 0.01 0.00 0.00 0.01 0.00
-3.8: 0.34 0.08 0.00 0.01 0.00 0.08 0.00
-3.6: 0.57 0.13 0.00 0.02 0.01 0.13 0.00
-3.4: 0.58 0.15 0.00 0.02 0.01 0.11 0.00
-3.2: 0.78 0.21 0.00 0.02 0.01 0.12 0.00
-3.0: 1.11 0.31 0.00 0.03 0.02 0.17 0.00
-2.8: 1.02 0.31 0.00 0.03 0.01 0.09 0.00
-2.6: 1.04 0.32 0.00 0.04 0.01 0.09 0.00
-2.4: 1.15 0.35 0.00 0.04 0.01 0.13 0.00
-2.2: 1.19 0.36 0.00 0.05 0.01 0.15 0.00
-2.0: 1.43 0.44 0.00 0.06 0.02 0.18 0.00
-1.8: 1.47 0.44 0.00 0.06 0.01 0.25 0.00
-1.6: 1.75 0.53 0.00 0.07 0.02 0.30 0.00
-1.4: 1.84 0.58 0.00 0.07 0.02 0.30 0.00
-1.2: 1.40 0.41 0.00 0.05 0.01 0.32 0.00
-1.0: 0.90 0.24 0.00 0.02 0.01 0.27 0.00
-0.8: 1.07 0.25 0.00 0.01 0.01 0.42 0.00
-0.6: 0.64 0.15 0.00 0.00 0.00 0.25 0.00
-0.4: 0.39 0.08 0.00 0.00 0.00 0.12 0.02
-0.2: 0.44 0.09 0.00 0.00 0.00 0.18 0.01
0.0: 0.35 0.06 0.00 0.00 0.00 0.15 0.01
0.2: 0.02 0.00 0.00 0.00 0.00 0.01 0.00
3.4: 0.03 0.00 0.00 0.00 0.00 0.00 0.00
3.6: 0.12 0.01 0.00 0.00 0.00 0.02 0.00
3.8: 0.09 0.01 0.00 0.00 0.00 0.01 0.00
4.0: 0.10 0.01 0.00 0.00 0.00 0.01 0.00
4.2: 0.15 0.02 0.01 0.00 0.00 0.02 0.00
4.4: 0.26 0.03 0.01 0.00 0.00 0.02 0.00
4.6: 0.31 0.03 0.02 0.00 0.00 0.01 0.00
4.8: 0.35 0.04 0.04 0.00 0.00 0.02 0.00
5.0: 0.33 0.04 0.05 0.00 0.00 0.01 0.00
5.2: 0.41 0.04 0.06 0.00 0.00 0.01 0.00
5.4: 0.44 0.04 0.07 0.00 0.00 0.00 0.00
5.6: 0.48 0.05 0.07 0.00 0.00 0.00 0.00
5.8: 0.39 0.03 0.04 0.00 0.00 0.00 0.00
6.0: 0.43 0.03 0.02 0.00 0.00 0.00 0.00

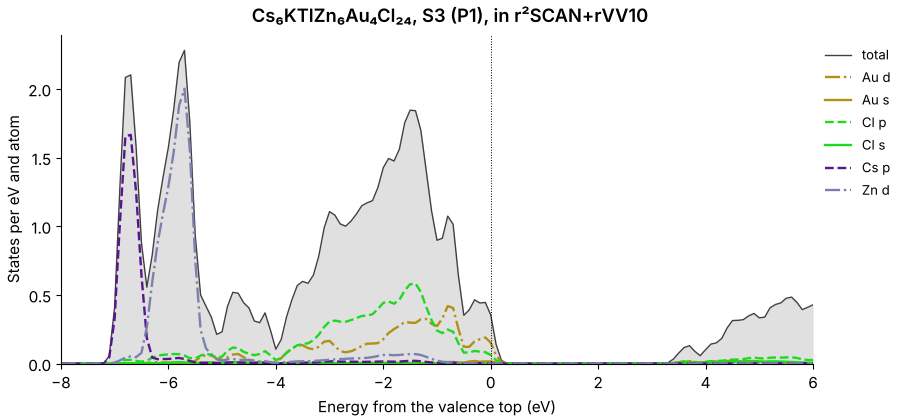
Density of states of S3, smeared by 0.1 eV. The gap on the k-mesh is 3.49 eV. The valence top has most weight on Au d, and the conduction bottom on Au d. No bands along a path were calculated for this cell of 42 atoms.

S350, an ordered state, has 42 atoms in the cell that was calculated.
Relaxed:
P1; a 9.956, b 10.107, c 13.425, α 100.5, β 107.9, γ 93.2
Cs 0.308 0.028 0.728
Cs 0.287 0.816 0.067
Cs 0.972 0.153 0.931
Cs 0.801 0.996 0.307
Cs 0.476 0.475 0.322
Cs 0.529 0.499 0.701
K 0.036 0.546 0.590
Tl 0.937 0.506 0.184
Zn 0.558 0.205 0.045
Zn 0.168 0.764 0.420
Zn 0.716 0.855 0.604
Zn 0.422 0.036 0.426
Zn 0.634 0.833 0.903
Zn 0.787 0.232 0.615
Au 0.229 0.414 0.887
Au 0.933 0.740 0.864
Au 0.563 0.488 0.019
Au 0.096 0.203 0.258
Cl 0.223 0.351 0.712
Cl 0.804 0.299 0.472
Cl 0.865 0.382 0.768
Cl 0.077 0.812 0.779
Cl 0.202 0.464 0.052
Cl 0.700 0.304 0.207
Cl 0.593 0.298 0.903
Cl 0.333 0.123 0.996
Cl 0.790 0.678 0.956
Cl 0.417 0.735 0.857
Cl 0.590 0.671 0.155
Cl 0.694 0.019 0.034
Cl 0.935 0.705 0.393
Cl 0.306 0.712 0.570
Cl 0.217 0.700 0.269
Cl 0.042 0.995 0.146
Cl 0.441 0.107 0.286
Cl 0.552 0.854 0.439
Cl 0.204 0.004 0.449
Cl 0.149 0.404 0.378
Cl 0.544 0.173 0.593
Cl 0.654 0.929 0.758
Cl 0.888 0.029 0.624
Cl 0.740 0.638 0.583
Cs has 8 to 10 Cl at 3.36–4.06 Å; K has 7 Cl at 3.11–3.47 Å; Tl has 5 Cl at 3.09–3.60 Å; Zn has 4 Cl at 2.18–2.38 Å; Au has 2 Cl at 2.26–2.34 Å.
By those neighbours, the Cs polyhedra share corners, edges and faces with one another and form a three-dimensional network; no two K share an anion; no two Tl share an anion; the Zn polyhedra share corners with one another and form isolated groups; no two Au share an anion. All the bonds between cations and anions together form a three-dimensional network.
Volume 29.89 Å³/atom. Energy +10.8 meV/atom above DFT's lowest, where the learned potential had +11.8 above its own lowest of these.
On the final k-mesh, 3×3×2, the largest force is 0.024 eV/Å.
The gap is 3.64 eV, and direct.
The valence top lies at k = (0.000, 0.000, 0.000) in the calculated cell's axes, and is 67% Au d, 18% Cl p and 11% Au s. Its inverse masses along x, y and z are 0.12, 0.04 and 0.05 per electron mass.
The conduction bottom lies at k = (0.000, 0.000, 0.000) in the calculated cell's axes, and is 27% Au d, 22% Cl p, 14% Cl s, 14% Au s and 12% Zn s. Its inverse masses along x, y and z are 0.57, 0.90 and 0.87 per electron mass.
The relaxation and the bands in r²SCAN+rVV10 took 52.12 CPU core-hours.
In our DFT code, on that code's own k-mesh, r²SCAN without rVV10 gives a gap of 3.66 eV and the hybrid with 34.3% exact exchange 6.21 eV. That share is 1/ε∞, with ε∞ = 2.92 from r²SCAN's linear response for a separately relaxed structure of the compound. Adding the shift gives 6.18 eV.

S56, an ordered state, has 42 atoms in the cell that was calculated.
Relaxed:
P1; a 9.531, b 10.025, c 13.952, α 81.6, β 75.2, γ 87.3
Cs 0.729 0.994 0.706
Cs 0.768 0.247 0.990
Cs 0.067 0.794 0.979
Cs 0.175 0.937 0.297
Cs 0.409 0.451 0.325
Cs 0.464 0.517 0.696
K 0.064 0.361 0.142
Tl 0.996 0.475 0.570
Zn 0.519 0.847 0.026
Zn 0.840 0.242 0.409
Zn 0.166 0.160 0.677
Zn 0.617 0.893 0.439
Zn 0.327 0.174 0.901
Zn 0.234 0.811 0.605
Au 0.794 0.596 0.883
Au 0.727 0.021 0.229
Au 0.435 0.520 0.010
Au 0.888 0.653 0.312
Cl 0.781 0.639 0.719
Cl 0.264 0.698 0.474
Cl 0.143 0.686 0.749
Cl 0.948 0.244 0.744
Cl 0.812 0.554 0.046
Cl 0.488 0.758 0.183
Cl 0.444 0.728 0.913
Cl 0.737 0.927 0.948
Cl 0.161 0.337 0.919
Cl 0.553 0.243 0.833
Cl 0.407 0.318 0.111
Cl 0.329 0.011 0.037
Cl 0.083 0.266 0.366
Cl 0.727 0.312 0.553
Cl 0.754 0.327 0.278
Cl 0.115 0.634 0.213
Cl 0.498 0.027 0.337
Cl 0.960 0.039 0.133
Cl 0.822 0.996 0.447
Cl 0.660 0.672 0.415
Cl 0.473 0.874 0.599
Cl 0.270 0.036 0.793
Cl 0.114 0.008 0.577
Cl 0.308 0.317 0.575
Cs has 7 to 9 Cl at 3.32–3.96 Å (uncounted ones from 4.00); K has 7 Cl at 3.06–3.45 Å; Tl has 5 Cl at 3.06–3.36 Å; Zn has 4 Cl at 2.19–2.45 Å; Au has 2 Cl at 2.27–2.32 Å.
By those neighbours, the Cs polyhedra share corners, edges and faces with one another and form a three-dimensional network; no two K share an anion; no two Tl share an anion; the Zn polyhedra share corners with one another and form isolated groups; no two Au share an anion. All the bonds between cations and anions together form a three-dimensional network.
Volume 30.36 Å³/atom. Energy +9.2 meV/atom above DFT's lowest, where the learned potential had +6.3 above its own lowest of these.
On the final k-mesh, 3×3×2, the largest force is 0.030 eV/Å.
The gap is 3.71 eV, and the smallest direct one 3.76 eV.
The valence top lies at k = (-0.333, 0.333, 0.500) in the calculated cell's axes, and is 60% Au d, 24% Cl p, 10% Au s and 4% Tl s. Its inverse masses along x, y and z are 0.03, 0.12 and 0.12 per electron mass.
The conduction bottom lies at k = (0.000, 0.000, 0.000) in the calculated cell's axes, and is 28% Au d, 22% Cl p, 16% Cl s, 13% Zn s and 13% Au s. Its inverse masses along x, y and z are 1.24, 0.99 and 1.13 per electron mass.
The relaxation and the bands in r²SCAN+rVV10 took 42.8 CPU core-hours.
In our DFT code, on that code's own k-mesh, r²SCAN without rVV10 gives a gap of 3.75 eV and the hybrid with 34.3% exact exchange 6.31 eV. That share is 1/ε∞, with ε∞ = 2.92 from r²SCAN's linear response for a separately relaxed structure of the compound. Adding the shift gives 6.28 eV.

S7, an ordered state, has 42 atoms in the cell that was calculated.
Its relaxation, from the learned potential's structure, with the volume in Å³/atom, the pressure in GPa, the largest force in eV/Å and the energy in meV/atom above the last step's:
30.226 +0.09 0.158 +0.86
29.625 +0.37 0.159 +1.01
29.993 +0.06 0.030 0.00
Relaxed:
P1; a 9.537, b 9.650, c 14.151, α 82.8, β 77.1, γ 89.0
Cs 0.730 0.013 0.685
Cs 0.183 0.969 0.295
Cs 0.104 0.360 0.136
Cs 0.970 0.469 0.607
Cs 0.433 0.410 0.367
Cs 0.046 0.847 0.947
K 0.431 0.534 0.740
Tl 0.778 0.250 0.992
Zn 0.493 0.862 0.021
Zn 0.835 0.251 0.402
Zn 0.199 0.148 0.689
Zn 0.623 0.896 0.423
Zn 0.370 0.186 0.887
Zn 0.253 0.805 0.584
Au 0.768 0.596 0.900
Au 0.725 0.903 0.169
Au 0.462 0.507 0.026
Au 0.900 0.690 0.271
Cl 0.723 0.653 0.748
Cl 0.234 0.695 0.458
Cl 0.146 0.694 0.730
Cl 0.978 0.162 0.782
Cl 0.831 0.556 0.048
Cl 0.513 0.779 0.176
Cl 0.398 0.707 0.938
Cl 0.701 0.946 0.931
Cl 0.200 0.347 0.895
Cl 0.588 0.281 0.832
Cl 0.482 0.309 0.127
Cl 0.322 0.037 0.033
Cl 0.073 0.297 0.388
Cl 0.691 0.315 0.536
Cl 0.769 0.331 0.266
Cl 0.125 0.695 0.172
Cl 0.495 0.046 0.350
Cl 0.929 0.038 0.142
Cl 0.835 0.998 0.433
Cl 0.685 0.674 0.386
Cl 0.497 0.825 0.584
Cl 0.344 0.025 0.780
Cl 0.161 0.024 0.565
Cl 0.306 0.348 0.616
Cs has 7 to 9 Cl at 3.30–4.08 Å (uncounted ones from 3.97); K has 7 Cl at 3.06–3.39 Å; Tl has 6 Cl at 3.12–3.35 Å; Zn has 4 Cl at 2.18–2.43 Å; Au has 2 Cl at 2.28–2.34 Å.
By those neighbours, the Cs polyhedra share corners, edges and faces with one another and form a three-dimensional network; no two K share an anion; no two Tl share an anion; the Zn polyhedra share corners with one another and form isolated groups; no two Au share an anion. All the bonds between cations and anions together form a three-dimensional network.

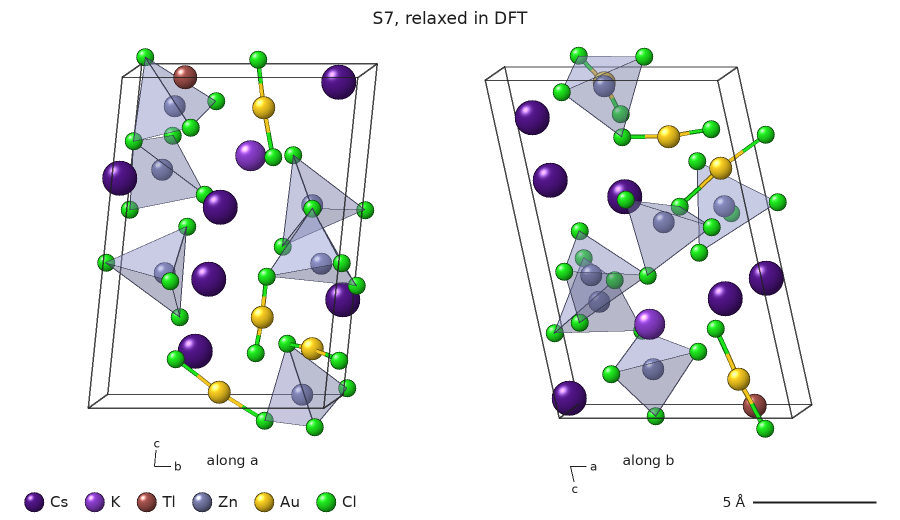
S7, relaxed in DFT, seen along a (left) and along b (right), with its conventional cell outlined. Polyhedra are drawn round Zn, and the bonds of Cs, K and Tl are left out.

Volume 29.99 Å³/atom. Energy +2.7 meV/atom above DFT's lowest, where the learned potential had +2.5 above its own lowest of these.
On the final k-mesh, 3×3×2, the largest force is 0.028 eV/Å.
The gap is 3.52 eV, and direct to within 0.005 eV.
The valence top lies at k = (0.000, 0.333, 0.000) in the calculated cell's axes, and is 69% Au d, 19% Cl p and 11% Au s. Its inverse masses along x, y and z are 0.13, 0.01 and 0.01 per electron mass.
The conduction bottom lies at k = (0.000, 0.000, 0.000) in the calculated cell's axes, and is 29% Au d, 22% Cl p, 16% Au s, 15% Cl s and 9% Zn s. Its inverse masses along x, y and z are 1.46, 0.92 and 0.98 per electron mass.
The relaxation and the bands in r²SCAN+rVV10 took 2220 s on 60 CPU cores (Intel(R) Xeon(R) Processor).
In our DFT code, on that code's own k-mesh, r²SCAN without rVV10 gives a gap of 3.54 eV and the hybrid with 34.3% exact exchange 6.12 eV. That share is 1/ε∞, with ε∞ = 2.92 from r²SCAN's linear response for a separately relaxed structure of the compound. Adding the shift gives 6.09 eV.
The density of states per eV and atom, smeared by 0.1 eV, against the energy in eV from the valence top. An orbital's share counts only what lies in the atoms' spheres. Energies with no states are left out. Columns: total, Cl p, Zn s, Zn d, Cs p, Cs d, Au d.
-7.2: 0.13 0.00 0.00 0.00 0.10 0.00 0.00
-7.0: 0.96 0.01 0.00 0.02 0.76 0.00 0.00
-6.8: 2.35 0.03 0.00 0.04 1.89 0.00 0.00
-6.6: 0.88 0.01 0.00 0.07 0.67 0.00 0.00
-6.4: 0.63 0.03 0.00 0.49 0.03 0.00 0.01
-6.2: 1.40 0.07 0.00 1.14 0.03 0.00 0.01
-6.0: 1.81 0.06 0.01 1.53 0.03 0.00 0.01
-5.8: 1.69 0.04 0.01 1.48 0.02 0.00 0.00
-5.6: 1.04 0.04 0.01 0.88 0.01 0.00 0.01
-5.4: 0.83 0.07 0.02 0.52 0.01 0.00 0.05
-5.2: 0.42 0.07 0.01 0.12 0.01 0.00 0.06
-5.0: 0.46 0.10 0.03 0.03 0.01 0.00 0.08
-4.8: 0.52 0.12 0.05 0.04 0.01 0.00 0.05
-4.6: 0.28 0.06 0.03 0.02 0.00 0.00 0.01
-4.4: 0.32 0.06 0.03 0.02 0.00 0.00 0.02
-4.2: 0.27 0.06 0.03 0.01 0.00 0.00 0.01
-4.0: 0.23 0.06 0.01 0.01 0.00 0.00 0.04
-3.8: 0.37 0.09 0.00 0.01 0.00 0.00 0.08
-3.6: 0.53 0.13 0.00 0.02 0.01 0.00 0.11
-3.4: 0.76 0.19 0.00 0.02 0.01 0.00 0.16
-3.2: 0.98 0.26 0.00 0.03 0.01 0.00 0.18
-3.0: 0.90 0.26 0.00 0.03 0.01 0.00 0.10
-2.8: 0.93 0.28 0.00 0.03 0.01 0.00 0.08
-2.6: 1.07 0.33 0.00 0.04 0.01 0.00 0.10
-2.4: 1.11 0.33 0.00 0.04 0.01 0.00 0.13
-2.2: 1.41 0.41 0.00 0.05 0.01 0.00 0.22
-2.0: 1.52 0.47 0.00 0.06 0.01 0.00 0.21
-1.8: 1.37 0.42 0.00 0.06 0.01 0.00 0.21
-1.6: 1.67 0.49 0.00 0.06 0.02 0.00 0.33
-1.4: 1.80 0.54 0.00 0.06 0.02 0.00 0.37
-1.2: 1.27 0.39 0.00 0.04 0.01 0.00 0.25
-1.0: 0.97 0.29 0.00 0.03 0.01 0.00 0.21
-0.8: 0.83 0.20 0.00 0.01 0.01 0.00 0.30
-0.6: 0.77 0.19 0.00 0.01 0.00 0.00 0.29
-0.4: 0.59 0.14 0.00 0.00 0.00 0.00 0.23
-0.2: 0.29 0.05 0.00 0.00 0.00 0.00 0.12
0.0: 0.20 0.03 0.00 0.00 0.00 0.00 0.09
0.2: 0.02 0.00 0.00 0.00 0.00 0.00 0.01
3.4: 0.01 0.00 0.00 0.00 0.00 0.00 0.00
3.6: 0.07 0.01 0.00 0.00 0.00 0.00 0.01
3.8: 0.17 0.02 0.00 0.00 0.00 0.00 0.03
4.0: 0.23 0.03 0.00 0.00 0.00 0.00 0.03
4.2: 0.18 0.02 0.00 0.00 0.00 0.00 0.02
4.4: 0.16 0.02 0.01 0.00 0.00 0.00 0.01
4.6: 0.26 0.03 0.03 0.00 0.00 0.00 0.01
4.8: 0.30 0.03 0.04 0.00 0.00 0.00 0.01
5.0: 0.46 0.05 0.07 0.00 0.00 0.01 0.01
5.2: 0.42 0.04 0.07 0.00 0.00 0.01 0.01
5.4: 0.39 0.04 0.07 0.00 0.00 0.01 0.00
5.6: 0.40 0.03 0.05 0.00 0.00 0.01 0.00
5.8: 0.49 0.03 0.04 0.00 0.00 0.02 0.00
6.0: 0.47 0.03 0.02 0.00 0.00 0.02 0.00
6.2: 0.34 0.02 0.01 0.00 0.00 0.03 0.00
6.4: 0.52 0.02 0.01 0.00 0.00 0.05 0.00
6.6: 0.60 0.03 0.01 0.00 0.01 0.06 0.00
6.8: 0.72 0.03 0.01 0.01 0.01 0.07 0.00
7.0: 0.78 0.04 0.01 0.01 0.01 0.08 0.00
7.2: 0.76 0.04 0.01 0.01 0.01 0.08 0.00
7.4: 0.77 0.04 0.01 0.01 0.01 0.09 0.00
7.6: 0.75 0.04 0.01 0.01 0.01 0.10 0.00
7.8: 0.78 0.04 0.01 0.01 0.00 0.11 0.00
8.0: 0.76 0.04 0.01 0.01 0.00 0.12 0.00
8.2: 0.84 0.04 0.01 0.01 0.01 0.14 0.00
8.4: 0.79 0.04 0.01 0.01 0.01 0.14 0.00

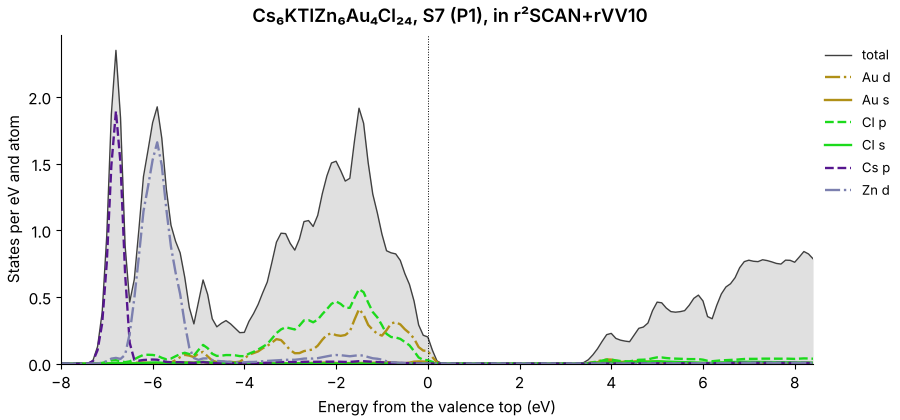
Density of states of S7, smeared by 0.1 eV. The gap on the k-mesh is 3.52 eV. The valence top has most weight on Au d, and the conduction bottom on Au d. No bands along a path were calculated for this cell of 42 atoms.

S8, an ordered state, has 42 atoms in the cell that was calculated.
Its relaxation, from the learned potential's structure, with the volume in Å³/atom, the pressure in GPa, the largest force in eV/Å and the energy in meV/atom above the last step's:
30.218 +0.09 0.150 +0.68
29.617 +0.40 0.153 +0.92
30.015 +0.04 0.023 0.00
Relaxed:
P1; a 9.543, b 9.835, c 13.955, α 82.6, β 76.1, γ 89.6
Cs 0.721 0.034 0.688
Cs 0.050 0.827 0.954
Cs 0.182 0.977 0.295
Cs 0.982 0.480 0.594
Cs 0.442 0.432 0.345
Cs 0.462 0.525 0.711
K 0.777 0.233 0.005
Tl 0.101 0.383 0.139
Zn 0.502 0.850 0.022
Zn 0.842 0.257 0.394
Zn 0.180 0.148 0.689
Zn 0.615 0.916 0.421
Zn 0.358 0.180 0.901
Zn 0.244 0.813 0.588
Au 0.788 0.603 0.881
Au 0.731 0.894 0.174
Au 0.442 0.491 0.033
Au 0.890 0.689 0.287
Cl 0.755 0.688 0.728
Cl 0.254 0.706 0.454
Cl 0.147 0.687 0.732
Cl 0.965 0.192 0.783
Cl 0.833 0.533 0.033
Cl 0.520 0.767 0.180
Cl 0.407 0.696 0.941
Cl 0.712 0.940 0.935
Cl 0.190 0.338 0.913
Cl 0.582 0.268 0.851
Cl 0.460 0.290 0.130
Cl 0.322 0.011 0.038
Cl 0.081 0.302 0.376
Cl 0.698 0.331 0.528
Cl 0.784 0.338 0.253
Cl 0.116 0.679 0.187
Cl 0.499 0.061 0.338
Cl 0.932 0.034 0.142
Cl 0.830 0.013 0.430
Cl 0.672 0.689 0.404
Cl 0.482 0.870 0.586
Cl 0.324 0.036 0.785
Cl 0.121 0.012 0.577
Cl 0.302 0.324 0.591
Cs has 7 to 9 Cl at 3.31–3.97 Å; K has 6 Cl at 3.09–3.26 Å; Tl has 6 Cl at 3.07–3.52 Å; Zn has 4 Cl at 2.18–2.39 Å; Au has 2 Cl at 2.27–2.35 Å.
By those neighbours, the Cs polyhedra share corners, edges and faces with one another and form a three-dimensional network; no two K share an anion; no two Tl share an anion; the Zn polyhedra share corners with one another and form isolated groups; no two Au share an anion. All the bonds between cations and anions together form a three-dimensional network.

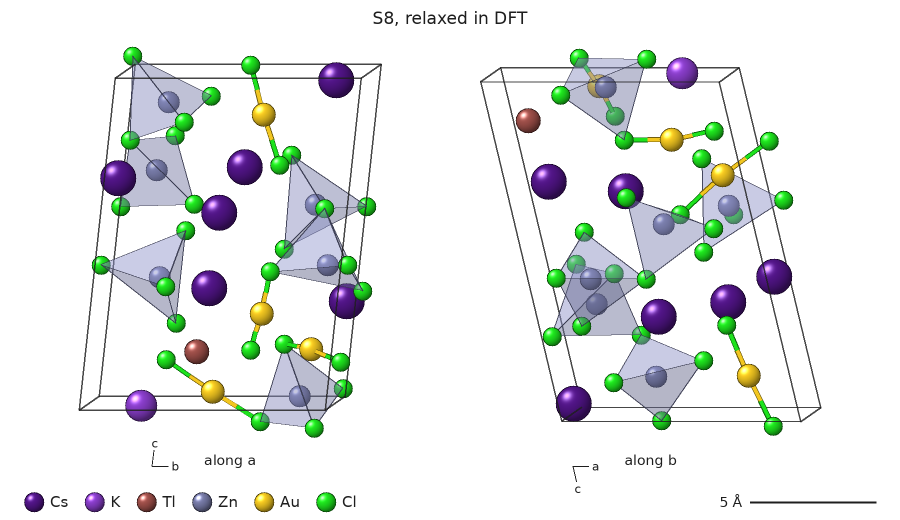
S8, relaxed in DFT, seen along a (left) and along b (right), with its conventional cell outlined. Polyhedra are drawn round Zn, and the bonds of Cs, K and Tl are left out.

Volume 30.01 Å³/atom. Energy +3.2 meV/atom above DFT's lowest, where the learned potential had +2.6 above its own lowest of these.
On the final k-mesh, 3×3×2, the largest force is 0.023 eV/Å.
The gap is 3.52 eV, and direct to within 0.005 eV.
The valence top lies at k = (0.000, 0.333, 0.500) in the calculated cell's axes, and is 66% Au d, 21% Cl p and 10% Au s. Its inverse masses along x, y and z are 0.18, 0.10 and 0.03 per electron mass.
The conduction bottom lies at k = (0.000, 0.333, 0.000) in the calculated cell's axes, and is 30% Au d, 24% Cl p, 19% Au s, 11% Cl s and 4% Tl p. Its inverse masses along x, y and z are 1.30, 0.08 and 0.27 per electron mass.
The relaxation and the bands in r²SCAN+rVV10 took 45.92 CPU core-hours.
In our DFT code, on that code's own k-mesh, r²SCAN without rVV10 gives a gap of 3.52 eV and the hybrid with 34.3% exact exchange 6.04 eV. That share is 1/ε∞, with ε∞ = 2.92 from r²SCAN's linear response for a separately relaxed structure of the compound. Adding the shift gives 6.04 eV.
The density of states per eV and atom, smeared by 0.1 eV, against the energy in eV from the valence top. An orbital's share counts only what lies in the atoms' spheres. Energies with no states are left out. Columns: total, Cl p, Zn s, Zn d, Cs p, Au d.
-7.0: 0.29 0.00 0.00 0.01 0.23 0.00
-6.8: 2.37 0.03 0.00 0.05 1.88 0.00
-6.6: 1.56 0.02 0.00 0.04 1.25 0.00
-6.4: 0.45 0.02 0.00 0.29 0.07 0.00
-6.2: 1.10 0.06 0.00 0.87 0.03 0.01
-6.0: 1.61 0.07 0.01 1.33 0.03 0.01
-5.8: 2.03 0.06 0.01 1.75 0.03 0.00
-5.6: 1.66 0.04 0.01 1.45 0.02 0.01
-5.4: 0.66 0.06 0.01 0.40 0.01 0.05
-5.2: 0.35 0.06 0.01 0.07 0.00 0.06
-5.0: 0.27 0.06 0.02 0.02 0.00 0.04
-4.8: 0.60 0.13 0.05 0.04 0.01 0.07
-4.6: 0.25 0.06 0.03 0.02 0.00 0.01
-4.4: 0.35 0.07 0.03 0.02 0.00 0.02
-4.2: 0.44 0.10 0.05 0.02 0.01 0.02
-4.0: 0.11 0.03 0.01 0.00 0.00 0.02
-3.8: 0.36 0.08 0.00 0.01 0.00 0.09
-3.6: 0.54 0.13 0.00 0.02 0.00 0.13
-3.4: 0.56 0.14 0.00 0.02 0.01 0.10
-3.2: 0.78 0.21 0.00 0.02 0.01 0.13
-3.0: 1.13 0.31 0.00 0.03 0.01 0.18
-2.8: 1.04 0.31 0.00 0.03 0.01 0.09
-2.6: 1.05 0.32 0.00 0.04 0.01 0.09
-2.4: 1.04 0.30 0.00 0.04 0.01 0.14
-2.2: 1.21 0.38 0.00 0.05 0.01 0.13
-2.0: 1.44 0.45 0.00 0.06 0.02 0.17
-1.8: 1.44 0.41 0.00 0.06 0.01 0.28
-1.6: 1.69 0.50 0.00 0.06 0.02 0.31
-1.4: 1.80 0.57 0.00 0.07 0.02 0.27
-1.2: 1.46 0.42 0.00 0.05 0.02 0.34
-1.0: 1.00 0.29 0.00 0.03 0.01 0.26
-0.8: 0.95 0.23 0.00 0.01 0.00 0.35
-0.6: 0.76 0.18 0.00 0.01 0.00 0.28
-0.4: 0.38 0.09 0.00 0.00 0.00 0.12
-0.2: 0.55 0.10 0.00 0.00 0.00 0.23
0.0: 0.27 0.04 0.00 0.00 0.00 0.12
0.2: 0.02 0.00 0.00 0.00 0.00 0.01
3.4: 0.02 0.00 0.00 0.00 0.00 0.00
3.6: 0.10 0.01 0.00 0.00 0.00 0.01
3.8: 0.11 0.01 0.00 0.00 0.00 0.02
4.0: 0.08 0.01 0.00 0.00 0.00 0.01
4.2: 0.23 0.03 0.01 0.00 0.00 0.02
4.4: 0.23 0.02 0.01 0.00 0.00 0.02
4.6: 0.26 0.03 0.02 0.00 0.00 0.01
4.8: 0.30 0.03 0.04 0.00 0.00 0.01
5.0: 0.37 0.04 0.05 0.00 0.00 0.01
5.2: 0.39 0.04 0.06 0.00 0.00 0.01
5.4: 0.47 0.04 0.07 0.00 0.00 0.01
5.6: 0.50 0.05 0.07 0.00 0.00 0.01
5.8: 0.35 0.03 0.04 0.00 0.00 0.00
6.0: 0.32 0.02 0.02 0.00 0.00 0.00

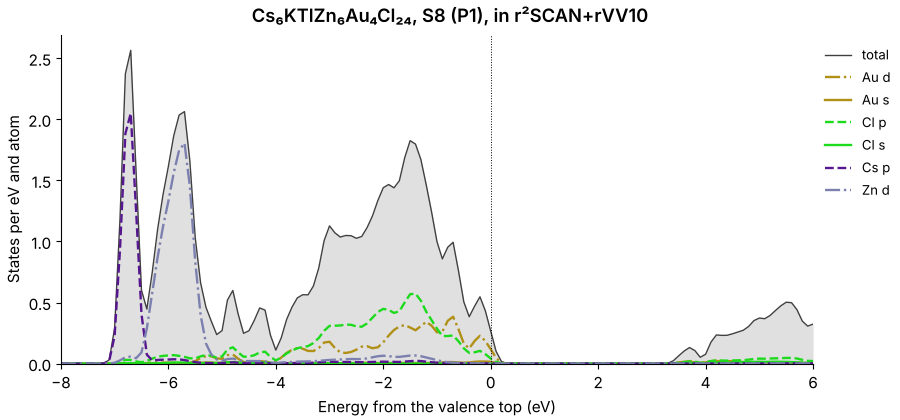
Density of states of S8, smeared by 0.1 eV. The gap on the k-mesh is 3.52 eV. The valence top has most weight on Au d, and the conduction bottom on Au d. No bands along a path were calculated for this cell of 42 atoms.

S982, an ordered state, has 42 atoms in the cell that was calculated.
Relaxed:
P1; a 9.547, b 10.032, c 13.697, α 99.3, β 101.4, γ 92.8
Cs 0.266 0.950 0.690
Cs 0.247 0.778 0.012
Cs 0.942 0.169 0.933
Cs 0.808 0.007 0.295
Cs 0.012 0.546 0.623
Cs 0.535 0.582 0.351
K 0.491 0.439 0.685
Tl 0.662 0.750 0.898
Zn 0.521 0.162 0.023
Zn 0.046 0.521 0.116
Zn 0.120 0.748 0.394
Zn 0.774 0.870 0.688
Zn 0.364 0.085 0.413
Zn 0.740 0.196 0.586
Au 0.229 0.380 0.886
Au 0.284 0.142 0.178
Au 0.592 0.517 0.034
Au 0.125 0.335 0.299
Cl 0.209 0.299 0.717
Cl 0.753 0.297 0.454
Cl 0.804 0.338 0.733
Cl 0.980 0.843 0.797
Cl 0.245 0.431 0.060
Cl 0.509 0.254 0.190
Cl 0.600 0.315 0.930
Cl 0.304 0.076 0.937
Cl 0.924 0.574 0.977
Cl 0.358 0.669 0.798
Cl 0.586 0.715 0.139
Cl 0.690 0.019 0.047
Cl 0.893 0.691 0.390
Cl 0.283 0.670 0.505
Cl 0.177 0.689 0.237
Cl 0.923 0.371 0.185
Cl 0.468 0.940 0.320
Cl 0.068 0.017 0.148
Cl 0.148 0.987 0.432
Cl 0.319 0.315 0.423
Cl 0.498 0.129 0.578
Cl 0.636 0.989 0.779
Cl 0.849 0.996 0.576
Cl 0.671 0.664 0.612
Cs has 8 to 10 Cl at 3.35–4.03 Å (uncounted ones from 4.05); K has 6 Cl at 3.03–3.62 Å; Tl has 4 Cl at 2.96–3.24 Å; Zn has 4 Cl at 2.18–2.36 Å; Au has 2 Cl at 2.27–2.34 Å.
By those neighbours, the Cs polyhedra share corners, edges and faces with one another and form a three-dimensional network; no two K share an anion; no two Tl share an anion; the Zn polyhedra share corners with one another and form isolated groups; no two Au share an anion. All the bonds between cations and anions together form a three-dimensional network.
Volume 30.10 Å³/atom. Energy +15.7 meV/atom above DFT's lowest, where the learned potential had +16.5 above its own lowest of these.
On the final k-mesh, 3×3×2, the largest force is 0.021 eV/Å.
The gap is 3.47 eV, and direct to within 0.005 eV.
The valence top lies at k = (0.000, 0.333, 0.500) in the calculated cell's axes, and is 65% Au d, 21% Cl p and 10% Au s. Its inverse masses along x, y and z are 0.04, 0.03 and 0.05 per electron mass.
The conduction bottom lies at k = (0.000, 0.000, 0.000) in the calculated cell's axes, and is 31% Au d, 24% Cl p, 17% Au s, 14% Cl s and 8% Zn s. Its inverse masses along x, y and z are 1.11, 0.74 and 0.79 per electron mass.
The relaxation and the bands in r²SCAN+rVV10 took 40.22 CPU core-hours.
In our DFT code, on that code's own k-mesh, r²SCAN without rVV10 gives a gap of 3.49 eV and the hybrid with 34.3% exact exchange 6.00 eV. That share is 1/ε∞, with ε∞ = 2.92 from r²SCAN's linear response for a separately relaxed structure of the compound. Adding the shift gives 5.97 eV.
